# The electronic structure of MnVFeCl8, state by state (part 2 of 2)

The nominal charges in MnVFeCl8 are Mn +2, V +4, Fe +2 and Cl -1. A search with a learned interatomic potential found its low states, of which a few were chosen to stand for the rest. The states were relaxed in DFT (VASP 6.6.1, r²SCAN+rVV10, PAW, a cutoff of 600 eV, no spin-orbit coupling and no U), keeping their symmetry. They were picked by the potential's energies, as the lowest states of the close polymorphs and of some unlike ones, with samples of the orderings, so some low states are left out. The relaxations used a coarser k-mesh than the final energies and bands. Spins started parallel, so other magnetic orders weren't tried here. A structure is given by its space group, its conventional cell in Å and degrees, and one atom of each site, with its Wyckoff position and fractional coordinates. Wave vectors and meshes refer to the primitive cell that was calculated, which isn't always the one printed. An atom's neighbours are those within 1.2 times the distance of its nearest, with each distance scaled by the two atoms' covalent radii, and any within the sum of those radii.

F2-310, an ordering of polymorph F2, has 44 atoms in the cell that was calculated.
Relaxed:
P1; a 7.955, b 10.643, c 12.776, α 105.9, β 96.9, γ 99.0
Mn 0.073 0.380 0.200
Mn 0.303 0.876 0.934
Mn 0.201 0.628 0.073
Mn 0.570 0.868 0.196
V 0.185 0.124 0.560
V 0.313 0.374 0.440
V 0.931 0.628 0.805
V 0.804 0.373 0.928
Fe 0.429 0.120 0.800
Fe 0.674 0.628 0.561
Fe 0.697 0.124 0.075
Fe 0.818 0.871 0.436
Cl 0.484 0.120 0.627
Cl 0.146 0.137 0.749
Cl 0.020 0.373 0.382
Cl 0.111 0.615 0.243
Cl 0.117 0.886 0.500
Cl 0.369 0.369 0.261
Cl 0.511 0.363 0.874
Cl 0.381 0.891 0.755
Cl 0.762 0.634 0.391
Cl 0.749 0.861 0.615
Cl 0.099 0.375 0.995
Cl 0.746 0.365 0.110
Cl 0.986 0.133 0.116
Cl 0.382 0.616 0.505
Cl 0.389 0.128 0.993
Cl 0.741 0.132 0.873
Cl 0.977 0.612 0.628
Cl 0.635 0.629 0.743
Cl 0.530 0.885 0.385
Cl 0.626 0.128 0.239
Cl 0.612 0.387 0.497
Cl 0.876 0.875 0.262
Cl 0.991 0.858 0.872
Cl 0.870 0.386 0.759
Cl 0.261 0.133 0.392
Cl 0.249 0.364 0.613
Cl 0.629 0.890 0.002
Cl 0.257 0.876 0.124
Cl 0.501 0.628 0.117
Cl 0.891 0.115 0.515
Cl 0.868 0.615 0.985
Cl 0.233 0.627 0.870
Mn has 6 Cl at 2.37–2.71 Å; V has 6 Cl at 2.29–2.45 Å; Fe has 6 Cl at 2.23–2.67 Å.
By those neighbours, the Mn polyhedra share edges with one another and form isolated groups; the V polyhedra share edges with one another and form isolated groups; the Fe polyhedra share edges with one another and form isolated groups. All the bonds between cations and anions together form sheets.
Volume 23.01 Å³/atom. Energy +12.6 meV/atom above DFT's lowest, where the learned potential had +13.2 above its own lowest of these.
On the final k-mesh, 3×2×2, the largest force is 0.065 eV/Å.
The gap is 0.11 eV, and the smallest direct one 0.46 eV.
The valence top lies at k = (0.333, 0.500, 0.500) in the calculated cell's axes in the up spin, and is 46% V d, 28% Mn d and 24% Cl p. Its inverse masses along x, y and z are 0.10, 0.30 and 0.18 per electron mass.
The conduction bottom lies at k = (0.000, 0.000, 0.000) in the calculated cell's axes in the down spin, and is 94% Fe d and 5% Cl p. Its inverse masses along x, y and z are 0.03, 0.00 and 0.01 per electron mass.
The net moment's size is 47.69 μB for the 44 atoms, with Cl -0.02 to 0.17, Mn 4.29 to 4.37, Fe 3.94 to 3.99 and V 1.72 to 1.80 in the atoms' spheres.
The relaxation and the bands in r²SCAN+rVV10 took 2918 s on 60 CPU cores (AMD EPYC), not counting earlier runs of it.

F3-1, one ordering of polymorph F3, has 22 atoms in the cell that was calculated.
Its relaxation, from the learned potential's structure, with the volume in Å³/atom, the pressure in GPa, the largest force in eV/Å and the energy in meV/atom above the last step's:
22.815 +0.43 0.246 +0.96
23.273 +0.14 0.241 +1.45
22.846 -0.06 0.167 +0.37
22.825 +0.11 0.030 0.00
Relaxed:
P-1; a 6.166, b 6.760, c 13.952, α 90.9, β 102.7, γ 116.7
Mn 2i 0.822 0.069 0.070
V 2i 0.560 0.809 0.806
Fe 2i 0.695 0.448 0.439
Cl 2i 0.333 0.111 0.344
Cl 2i 0.215 0.393 0.156
Cl 2i 0.334 0.013 0.782
Cl 2i 0.928 0.240 0.476
Cl 2i 0.201 0.475 0.714
Cl 2i 0.536 0.346 0.582
Cl 2i 0.437 0.725 0.962
Cl 2i 0.931 0.145 0.901
Mn has 6 Cl at 2.43–2.59 Å; V has 6 Cl at 2.33–2.46 Å; Fe has 6 Cl at 2.35–2.44 Å.
By those neighbours, the Mn polyhedra share edges with one another and form chains; no two V share an anion; the Fe polyhedra share edges with one another and form chains. All the bonds between cations and anions together form sheets.

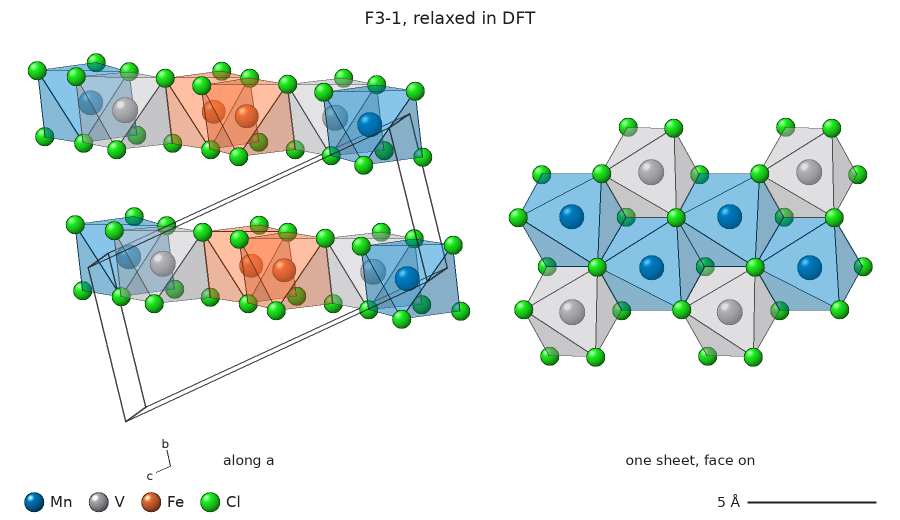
F3-1, relaxed in DFT, seen along a (left) and as one sheet's manganese–vanadium strip, face on (right), with its conventional cell outlined. Polyhedra are drawn round Mn, V and Fe.

Volume 22.82 Å³/atom. Energy 0.0 meV/atom above DFT's lowest, where the learned potential had +0.1 above its own lowest of these.
On the final k-mesh, 5×4×2, the largest force is 0.032 eV/Å.
The gap is 0.24 eV, and the smallest direct one 0.79 eV.
The valence top lies at k = (0.200, 0.500, 0.500) in the calculated cell's axes in the up spin, and is 66% V d, 19% Cl p and 15% Mn d. Its inverse masses along x, y and z are 0.27, 0.21 and 0.04 per electron mass.
The conduction bottom lies at T in the down spin, and is 95% Fe d and 4% Cl p, 2-fold degenerate or nearly so. Its inverse masses along x, y and z, as a mean over those bands, are 0.48, 0.06 and 0.03 per electron mass.
The net moment's size is 24.00 μB for the 22 atoms, with Cl 0.01 to 0.17, V 1.75, Mn 4.36 and Fe 3.99 in the atoms' spheres.
The relaxation and the bands in r²SCAN+rVV10 took 2847 s on 60 CPU cores (Intel(R) Xeon(R) Processor).
The bands nearest the valence top, in eV from it, for the up spin:
Γ: -0.62 -0.56 -0.49 -0.47 -0.32 -0.24 -0.13 -0.12 0.78 0.81 2.33 2.42 3.15 3.16 4.89 5.75
X: -0.61 -0.55 -0.48 -0.47 -0.32 -0.25 -0.13 -0.13 0.78 0.81 2.33 2.41 3.15 3.16 5.12 5.71
Y: -0.65 -0.58 -0.54 -0.50 -0.29 -0.23 -0.05 -0.04 0.76 0.79 2.35 2.39 3.04 3.08 5.79 5.97
Z: -0.59 -0.58 -0.52 -0.50 -0.26 -0.25 -0.15 -0.14 0.83 0.85 2.33 2.39 3.12 3.12 5.74 5.90
R: -0.67 -0.59 -0.53 -0.49 -0.35 -0.31 -0.03 -0.03 0.85 0.89 2.31 2.38 3.08 3.09 5.60 5.76
T: -0.65 -0.58 -0.54 -0.49 -0.34 -0.33 -0.03 -0.03 0.85 0.89 2.31 2.37 3.08 3.09 5.75 5.89
U: -0.61 -0.58 -0.52 -0.51 -0.27 -0.26 -0.15 -0.14 0.83 0.85 2.32 2.39 3.11 3.12 5.77 5.92
V: -0.67 -0.59 -0.53 -0.48 -0.29 -0.23 -0.03 -0.02 0.76 0.78 2.36 2.38 3.05 3.08 5.77 5.93
0.5 of the way from Γ to X: -0.62 -0.56 -0.48 -0.47 -0.32 -0.25 -0.13 -0.12 0.78 0.81 2.33 2.42 3.15 3.16 4.98 5.82
0.5 of the way from Y to Γ: -0.63 -0.59 -0.52 -0.47 -0.31 -0.23 -0.08 -0.06 0.77 0.80 2.34 2.40 3.10 3.12 5.32 5.77
0.5 of the way from Γ to Z: -0.60 -0.57 -0.53 -0.50 -0.27 -0.26 -0.14 -0.12 0.81 0.84 2.32 2.41 3.13 3.15 5.38 5.84
0.5 of the way from R to Γ: -0.65 -0.58 -0.55 -0.48 -0.33 -0.27 -0.06 -0.04 0.81 0.83 2.35 2.38 3.11 3.13 5.38 5.69
0.5 of the way from Γ to T: -0.65 -0.58 -0.54 -0.48 -0.34 -0.27 -0.06 -0.04 0.81 0.84 2.35 2.38 3.11 3.13 5.41 5.76
0.5 of the way from U to Γ: -0.60 -0.58 -0.52 -0.50 -0.27 -0.26 -0.14 -0.12 0.81 0.83 2.32 2.41 3.12 3.15 5.38 5.83
0.5 of the way from Γ to V: -0.64 -0.60 -0.52 -0.47 -0.31 -0.23 -0.07 -0.06 0.77 0.80 2.34 2.41 3.10 3.13 5.34 5.77
The bands nearest the valence top, in eV from it, for the down spin:
Γ: -1.86 -1.85 -1.75 -1.74 -1.66 -1.63 -1.60 -1.50 0.26 0.32 0.48 0.48 0.52 0.54 1.38 1.44
X: -2.03 -1.88 -1.81 -1.81 -1.72 -1.65 -1.57 -1.48 0.26 0.32 0.48 0.48 0.53 0.54 1.38 1.44
Y: -2.13 -2.01 -2.00 -1.96 -1.85 -1.83 -1.82 -1.70 0.28 0.36 0.46 0.48 0.58 0.61 1.29 1.35
Z: -2.21 -2.16 -1.92 -1.87 -1.86 -1.85 -1.67 -1.67 0.27 0.28 0.44 0.48 0.64 0.64 1.35 1.35
R: -2.13 -2.10 -1.95 -1.95 -1.77 -1.76 -1.72 -1.68 0.24 0.24 0.49 0.52 0.59 0.61 1.28 1.34
T: -2.25 -2.10 -1.95 -1.90 -1.77 -1.76 -1.69 -1.65 0.24 0.24 0.49 0.52 0.59 0.62 1.28 1.34
U: -2.23 -2.21 -1.87 -1.86 -1.83 -1.83 -1.64 -1.63 0.26 0.28 0.44 0.48 0.65 0.65 1.35 1.35
V: -2.12 -1.96 -1.93 -1.90 -1.82 -1.81 -1.74 -1.69 0.28 0.36 0.46 0.48 0.58 0.61 1.29 1.35
0.5 of the way from Γ to X: -1.88 -1.86 -1.79 -1.76 -1.71 -1.65 -1.59 -1.49 0.26 0.32 0.48 0.48 0.53 0.54 1.38 1.44
0.5 of the way from Y to Γ: -1.99 -1.93 -1.86 -1.82 -1.79 -1.74 -1.72 -1.67 0.27 0.34 0.46 0.50 0.56 0.58 1.31 1.42
0.5 of the way from Γ to Z: -2.07 -2.02 -1.85 -1.82 -1.80 -1.72 -1.64 -1.59 0.30 0.35 0.38 0.51 0.56 0.62 1.36 1.39
0.5 of the way from R to Γ: -2.13 -1.96 -1.89 -1.82 -1.79 -1.77 -1.67 -1.58 0.30 0.35 0.39 0.51 0.54 0.59 1.29 1.43
0.5 of the way from Γ to T: -2.14 -2.01 -1.92 -1.83 -1.80 -1.73 -1.67 -1.57 0.30 0.35 0.39 0.51 0.54 0.59 1.29 1.43
0.5 of the way from U to Γ: -2.11 -2.02 -1.87 -1.80 -1.78 -1.73 -1.64 -1.56 0.30 0.35 0.38 0.51 0.56 0.62 1.37 1.39
0.5 of the way from Γ to V: -1.99 -1.93 -1.87 -1.84 -1.75 -1.70 -1.67 -1.64 0.27 0.34 0.46 0.50 0.56 0.58 1.30 1.42
The density of states per eV and atom, smeared by 0.1 eV, against the energy in eV from the valence top. An orbital's share counts only what lies in the atoms' spheres. Energies with no states are left out. Columns: total, Cl p, V d, Mn d, Fe d, up, down.
-6.6: 0.06 0.01 0.00 0.00 0.04 0.06 0.00
-6.4: 0.55 0.05 0.00 0.00 0.35 0.55 0.00
-6.2: 0.65 0.06 0.00 0.00 0.40 0.65 0.00
-6.0: 0.60 0.05 0.00 0.00 0.40 0.60 0.00
-5.8: 0.36 0.02 0.00 0.00 0.27 0.36 0.00
-5.6: 0.23 0.04 0.00 0.00 0.07 0.18 0.05
-5.4: 0.54 0.13 0.01 0.01 0.07 0.37 0.18
-5.2: 0.54 0.14 0.01 0.01 0.04 0.34 0.20
-5.0: 0.81 0.22 0.01 0.02 0.03 0.44 0.36
-4.8: 0.98 0.28 0.01 0.03 0.03 0.53 0.45
-4.6: 1.24 0.36 0.02 0.05 0.04 0.59 0.65
-4.4: 1.30 0.38 0.03 0.08 0.05 0.61 0.69
-4.2: 1.17 0.35 0.03 0.08 0.05 0.62 0.54
-4.0: 1.11 0.34 0.04 0.05 0.06 0.58 0.53
-3.8: 1.26 0.40 0.05 0.05 0.07 0.58 0.68
-3.6: 1.21 0.39 0.06 0.05 0.05 0.54 0.68
-3.4: 1.14 0.38 0.04 0.05 0.03 0.59 0.56
-3.2: 1.11 0.39 0.02 0.05 0.04 0.51 0.60
-3.0: 1.24 0.44 0.02 0.06 0.03 0.56 0.68
-2.8: 1.21 0.45 0.02 0.05 0.03 0.53 0.68
-2.6: 1.20 0.44 0.02 0.08 0.03 0.61 0.59
-2.4: 1.17 0.42 0.02 0.11 0.02 0.60 0.57
-2.2: 1.39 0.47 0.02 0.21 0.03 0.81 0.57
-2.0: 1.26 0.43 0.01 0.23 0.02 0.75 0.52
-1.8: 1.37 0.50 0.01 0.19 0.02 0.60 0.77
-1.6: 0.95 0.34 0.02 0.12 0.06 0.62 0.33
-1.4: 0.65 0.23 0.01 0.05 0.09 0.63 0.03
-1.2: 0.15 0.05 0.00 0.01 0.03 0.15 0.00
-0.8: 0.08 0.01 0.02 0.03 0.00 0.08 0.00
-0.6: 0.59 0.10 0.13 0.21 0.00 0.59 0.00
-0.4: 0.43 0.07 0.13 0.12 0.00 0.43 0.00
-0.2: 0.43 0.06 0.20 0.07 0.00 0.43 0.00
0.0: 0.28 0.04 0.15 0.03 0.01 0.28 0.01
0.2: 0.25 0.01 0.01 0.00 0.19 0.01 0.23
0.4: 0.56 0.03 0.00 0.00 0.44 0.00 0.56
0.6: 0.55 0.03 0.03 0.00 0.41 0.04 0.51
0.8: 0.39 0.03 0.24 0.01 0.04 0.34 0.05
1.0: 0.08 0.01 0.05 0.00 0.00 0.08 0.00
1.2: 0.15 0.02 0.00 0.00 0.10 0.00 0.15
1.4: 0.55 0.08 0.00 0.00 0.36 0.00 0.55
1.6: 0.21 0.03 0.00 0.00 0.13 0.00 0.21
1.8: 0.04 0.00 0.02 0.00 0.00 0.00 0.04
2.0: 0.34 0.02 0.23 0.01 0.00 0.00 0.34
2.2: 0.19 0.02 0.13 0.00 0.00 0.11 0.08
2.4: 0.32 0.04 0.21 0.00 0.00 0.32 0.00
2.6: 0.06 0.00 0.03 0.01 0.00 0.03 0.04
2.8: 0.23 0.01 0.08 0.08 0.00 0.00 0.22
3.0: 0.70 0.03 0.33 0.16 0.00 0.21 0.49
3.2: 0.73 0.04 0.39 0.13 0.00 0.23 0.50
3.4: 0.71 0.03 0.30 0.23 0.00 0.01 0.71
3.6: 0.69 0.03 0.25 0.28 0.00 0.00 0.69
3.8: 0.48 0.03 0.19 0.17 0.00 0.00 0.48
4.0: 0.23 0.01 0.03 0.15 0.00 0.00 0.23
4.2: 0.55 0.03 0.02 0.41 0.00 0.00 0.55
4.4: 0.16 0.01 0.01 0.12 0.00 0.00 0.16
5.0: 0.01 0.00 0.00 0.00 0.00 0.01 0.00
5.2: 0.03 0.00 0.00 0.00 0.00 0.03 0.00
5.4: 0.04 0.00 0.00 0.00 0.00 0.04 0.00
5.6: 0.10 0.01 0.00 0.00 0.00 0.10 0.00
5.8: 0.21 0.02 0.00 0.00 0.00 0.21 0.00
6.0: 0.19 0.02 0.00 0.00 0.00 0.19 0.01
6.2: 0.24 0.03 0.00 0.00 0.00 0.21 0.03
6.4: 0.15 0.02 0.00 0.00 0.00 0.12 0.04
6.6: 0.05 0.00 0.00 0.00 0.00 0.03 0.02
6.8: 0.22 0.01 0.00 0.00 0.00 0.09 0.12
7.0: 0.41 0.03 0.00 0.00 0.00 0.18 0.22
7.2: 0.37 0.02 0.00 0.00 0.00 0.18 0.19
7.4: 0.52 0.03 0.00 0.00 0.00 0.23 0.29
7.6: 0.59 0.03 0.00 0.00 0.00 0.29 0.30

F3-11, an ordering of polymorph F3, has 44 atoms in the cell that was calculated.
Its relaxation, from the learned potential's structure, with the volume in Å³/atom, the pressure in GPa, the largest force in eV/Å and the energy in meV/atom above the last step's:
22.772 +0.46 0.239 +0.75
23.230 +0.14 0.205 +1.13
22.773 -0.01 0.234 +0.33
22.814 +0.10 0.039 0.00
Relaxed:
P1; a 6.799, b 11.040, c 13.918, α 96.5, β 102.7, γ 95.9
Mn 0.552 0.624 0.929
Mn 0.440 0.376 0.071
Mn 0.053 0.124 0.929
Mn 0.945 0.876 0.070
V 0.317 0.124 0.195
V 0.569 0.124 0.439
V 0.815 0.624 0.194
V 0.932 0.375 0.557
Fe 0.677 0.875 0.803
Fe 0.439 0.873 0.558
Fe 0.178 0.375 0.804
Fe 0.069 0.627 0.440
Cl 0.781 0.889 0.654
Cl 0.693 0.088 0.843
Cl 0.303 0.910 0.157
Cl 0.826 0.839 0.218
Cl 0.418 0.655 0.525
Cl 0.663 0.138 0.286
Cl 0.339 0.863 0.713
Cl 0.179 0.161 0.781
Cl 0.558 0.902 0.416
Cl 0.442 0.094 0.580
Cl 0.420 0.145 0.039
Cl 0.461 0.606 0.099
Cl 0.222 0.108 0.345
Cl 0.591 0.346 0.477
Cl 0.578 0.855 0.963
Cl 0.535 0.394 0.901
Cl 0.278 0.389 0.654
Cl 0.193 0.588 0.843
Cl 0.802 0.411 0.156
Cl 0.326 0.339 0.220
Cl 0.909 0.153 0.523
Cl 0.161 0.636 0.287
Cl 0.838 0.362 0.714
Cl 0.679 0.661 0.782
Cl 0.061 0.404 0.418
Cl 0.945 0.596 0.582
Cl 0.920 0.644 0.039
Cl 0.964 0.106 0.099
Cl 0.721 0.611 0.344
Cl 0.087 0.844 0.476
Cl 0.076 0.354 0.962
Cl 0.036 0.894 0.900
Mn has 6 Cl at 2.43–2.61 Å; V has 6 Cl at 2.32–2.46 Å; Fe has 6 Cl at 2.34–2.49 Å.
By those neighbours, the Mn polyhedra share edges with one another and form chains; the V polyhedra share edges with one another and form isolated groups; the Fe polyhedra share edges with one another and form isolated groups. All the bonds between cations and anions together form sheets.

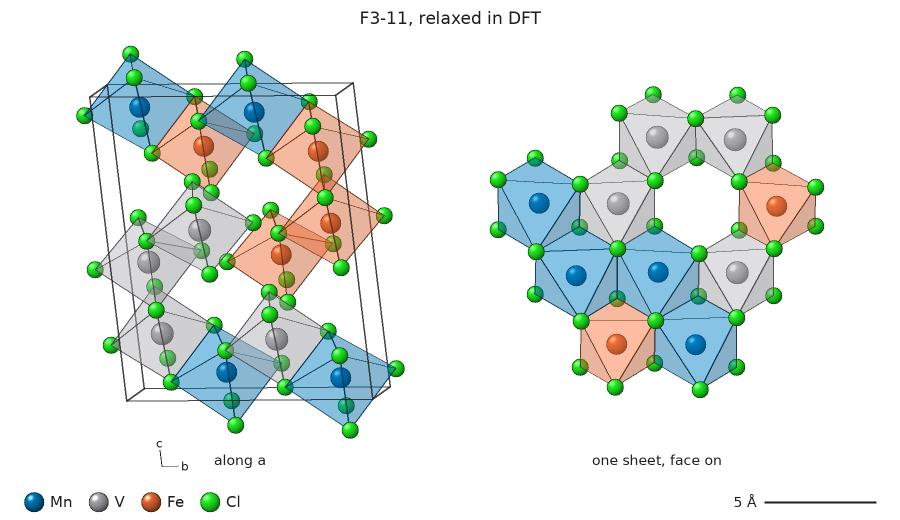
F3-11, relaxed in DFT, seen along a (left) and as one sheet, face on (right), with its conventional cell outlined. Polyhedra are drawn round Mn, V and Fe.

Volume 22.81 Å³/atom. Energy +1.6 meV/atom above DFT's lowest, where the learned potential had +1.2 above its own lowest of these.
On the final k-mesh, 4×2×2, the largest force is 0.040 eV/Å.
The gap is 0.22 eV, and the smallest direct one 0.69 eV.
The valence top lies at k = (0.250, 0.500, 0.000) in the calculated cell's axes in the up spin, and is 66% V d, 18% Cl p and 15% Mn d. Its inverse masses along x, y and z are 0.08, 0.30 and 0.01 per electron mass.
The conduction bottom lies at k = (0.000, 0.000, 0.000) in the calculated cell's axes in the down spin, and is 94% Fe d and 5% Cl p. Its inverse masses along x, y and z are 0.10, 0.05 and 0.03 per electron mass.
The net moment's size is 48.00 μB for the 44 atoms, with Cl -0.01 to 0.17, V 1.73 to 1.75, Mn 4.36 to 4.38 and Fe 3.98 in the atoms' spheres.
The relaxation and the bands in r²SCAN+rVV10 took 17749 s on 60 CPU cores (AMD EPYC).
The bands nearest the valence top, in eV from it, for the up spin:
Γ: -0.32 -0.32 -0.28 -0.27 -0.24 -0.17 -0.10 -0.06 0.68 0.70 0.77 0.89 2.27 2.31 2.36 2.49
X: -0.32 -0.31 -0.28 -0.28 -0.26 -0.22 -0.10 -0.06 0.68 0.70 0.77 0.89 2.27 2.31 2.36 2.49
Y: -0.31 -0.31 -0.28 -0.27 -0.23 -0.20 -0.09 -0.01 0.67 0.71 0.80 0.84 2.27 2.30 2.38 2.49
Z: -0.35 -0.35 -0.30 -0.26 -0.22 -0.18 -0.09 -0.05 0.74 0.77 0.78 0.84 2.19 2.22 2.38 2.50
R_2: -0.34 -0.31 -0.30 -0.23 -0.21 -0.19 -0.16 -0.01 0.73 0.75 0.77 0.85 2.21 2.24 2.38 2.50
T_2: -0.33 -0.32 -0.29 -0.26 -0.22 -0.19 -0.17 -0.01 0.73 0.75 0.78 0.85 2.19 2.23 2.37 2.50
U_2: -0.36 -0.32 -0.29 -0.25 -0.21 -0.18 -0.09 -0.06 0.74 0.77 0.78 0.84 2.21 2.23 2.38 2.50
V_2: -0.33 -0.31 -0.28 -0.27 -0.24 -0.22 -0.09 -0.01 0.67 0.71 0.80 0.84 2.27 2.30 2.38 2.49
0.2 of the way from Γ to X: -0.32 -0.32 -0.28 -0.27 -0.24 -0.17 -0.10 -0.06 0.68 0.70 0.77 0.89 2.27 2.31 2.36 2.49
0.4 of the way from Γ to X: -0.32 -0.31 -0.28 -0.28 -0.25 -0.18 -0.10 -0.06 0.68 0.70 0.77 0.89 2.27 2.31 2.36 2.49
0.6 of the way from Γ to X: -0.32 -0.30 -0.28 -0.28 -0.25 -0.20 -0.10 -0.06 0.68 0.70 0.77 0.89 2.27 2.31 2.36 2.49
0.8 of the way from Γ to X: -0.32 -0.30 -0.28 -0.28 -0.26 -0.21 -0.10 -0.06 0.68 0.70 0.77 0.89 2.27 2.31 2.36 2.49
0.2 of the way from Y to Γ: -0.31 -0.31 -0.28 -0.27 -0.23 -0.20 -0.09 -0.01 0.67 0.71 0.79 0.85 2.27 2.30 2.38 2.49
0.4 of the way from Y to Γ: -0.32 -0.31 -0.29 -0.26 -0.24 -0.19 -0.10 -0.02 0.67 0.71 0.78 0.86 2.27 2.31 2.38 2.49
0.6 of the way from Y to Γ: -0.32 -0.31 -0.29 -0.27 -0.24 -0.18 -0.10 -0.04 0.67 0.70 0.77 0.88 2.27 2.31 2.37 2.49
0.8 of the way from Y to Γ: -0.32 -0.32 -0.28 -0.27 -0.24 -0.17 -0.10 -0.05 0.68 0.70 0.77 0.89 2.27 2.31 2.36 2.49
0.2 of the way from Γ to Z: -0.32 -0.32 -0.29 -0.27 -0.24 -0.17 -0.10 -0.06 0.68 0.71 0.77 0.89 2.26 2.30 2.37 2.49
0.4 of the way from Γ to Z: -0.33 -0.32 -0.29 -0.26 -0.24 -0.18 -0.10 -0.06 0.70 0.73 0.77 0.88 2.24 2.27 2.37 2.49
0.6 of the way from Γ to Z: -0.35 -0.31 -0.30 -0.26 -0.23 -0.19 -0.09 -0.05 0.72 0.75 0.78 0.86 2.21 2.24 2.38 2.50
0.8 of the way from Γ to Z: -0.36 -0.33 -0.30 -0.26 -0.22 -0.18 -0.09 -0.05 0.74 0.76 0.78 0.85 2.19 2.22 2.38 2.50
0.2 of the way from R_2 to Γ: -0.34 -0.31 -0.30 -0.23 -0.21 -0.18 -0.16 -0.01 0.73 0.75 0.77 0.85 2.21 2.25 2.38 2.50
0.4 of the way from R_2 to Γ: -0.34 -0.32 -0.30 -0.24 -0.21 -0.17 -0.15 -0.02 0.72 0.74 0.77 0.86 2.23 2.26 2.37 2.50
0.6 of the way from R_2 to Γ: -0.34 -0.32 -0.29 -0.25 -0.22 -0.16 -0.12 -0.04 0.70 0.72 0.77 0.88 2.25 2.28 2.37 2.50
0.8 of the way from R_2 to Γ: -0.33 -0.32 -0.29 -0.27 -0.23 -0.17 -0.11 -0.05 0.68 0.71 0.77 0.89 2.26 2.30 2.36 2.49
0.2 of the way from Γ to T_2: -0.33 -0.32 -0.29 -0.27 -0.24 -0.17 -0.11 -0.05 0.68 0.71 0.77 0.89 2.26 2.30 2.36 2.49
0.4 of the way from Γ to T_2: -0.33 -0.32 -0.29 -0.26 -0.23 -0.17 -0.13 -0.04 0.70 0.72 0.77 0.88 2.24 2.28 2.37 2.50
0.6 of the way from Γ to T_2: -0.34 -0.31 -0.29 -0.26 -0.22 -0.17 -0.15 -0.02 0.72 0.74 0.77 0.86 2.22 2.25 2.37 2.50
0.8 of the way from Γ to T_2: -0.33 -0.31 -0.29 -0.26 -0.22 -0.18 -0.17 -0.01 0.73 0.75 0.77 0.85 2.20 2.23 2.37 2.50
0.2 of the way from U_2 to Γ: -0.36 -0.32 -0.29 -0.25 -0.21 -0.18 -0.09 -0.06 0.73 0.76 0.78 0.85 2.21 2.24 2.38 2.50
0.4 of the way from U_2 to Γ: -0.36 -0.32 -0.30 -0.25 -0.22 -0.17 -0.09 -0.06 0.72 0.74 0.78 0.86 2.23 2.25 2.38 2.50
0.6 of the way from U_2 to Γ: -0.34 -0.32 -0.30 -0.26 -0.23 -0.17 -0.10 -0.06 0.70 0.72 0.77 0.88 2.25 2.27 2.37 2.49
0.8 of the way from U_2 to Γ: -0.33 -0.32 -0.29 -0.27 -0.24 -0.17 -0.10 -0.06 0.68 0.71 0.77 0.89 2.26 2.30 2.37 2.49
0.2 of the way from Γ to V_2: -0.32 -0.32 -0.29 -0.27 -0.24 -0.17 -0.10 -0.05 0.68 0.70 0.77 0.89 2.27 2.31 2.36 2.49
0.4 of the way from Γ to V_2: -0.32 -0.31 -0.29 -0.27 -0.24 -0.18 -0.10 -0.04 0.67 0.71 0.77 0.88 2.27 2.31 2.37 2.49
0.6 of the way from Γ to V_2: -0.32 -0.31 -0.28 -0.27 -0.25 -0.20 -0.09 -0.02 0.67 0.71 0.78 0.86 2.27 2.30 2.38 2.49
0.8 of the way from Γ to V_2: -0.32 -0.31 -0.28 -0.27 -0.25 -0.21 -0.09 -0.01 0.67 0.71 0.79 0.85 2.27 2.30 2.38 2.49
The bands nearest the valence top, in eV from it, for the down spin:
Γ: -1.75 -1.72 -1.71 -1.66 -1.65 -1.62 -1.58 -1.48 0.22 0.28 0.29 0.31 0.38 0.40 0.41 0.43
X: -1.78 -1.76 -1.73 -1.68 -1.66 -1.63 -1.57 -1.46 0.22 0.29 0.29 0.31 0.38 0.39 0.41 0.43
Y: -1.78 -1.77 -1.75 -1.73 -1.65 -1.64 -1.58 -1.56 0.22 0.29 0.30 0.33 0.38 0.41 0.43 0.45
Z: -1.87 -1.85 -1.84 -1.78 -1.76 -1.75 -1.72 -1.71 0.26 0.29 0.32 0.34 0.39 0.42 0.42 0.44
R_2: -1.87 -1.82 -1.79 -1.75 -1.72 -1.71 -1.68 -1.67 0.25 0.28 0.31 0.34 0.39 0.41 0.42 0.44
T_2: -1.86 -1.84 -1.82 -1.78 -1.73 -1.70 -1.67 -1.63 0.25 0.28 0.31 0.34 0.39 0.41 0.42 0.44
U_2: -1.88 -1.87 -1.82 -1.81 -1.78 -1.77 -1.69 -1.68 0.26 0.29 0.32 0.34 0.39 0.42 0.42 0.44
V_2: -1.79 -1.77 -1.71 -1.69 -1.67 -1.65 -1.58 -1.56 0.23 0.29 0.30 0.33 0.39 0.41 0.43 0.45
0.2 of the way from Γ to X: -1.75 -1.73 -1.71 -1.66 -1.65 -1.63 -1.58 -1.48 0.22 0.28 0.29 0.31 0.38 0.40 0.41 0.43
0.4 of the way from Γ to X: -1.76 -1.73 -1.70 -1.69 -1.65 -1.64 -1.58 -1.47 0.22 0.28 0.29 0.31 0.38 0.40 0.41 0.43
0.6 of the way from Γ to X: -1.76 -1.74 -1.73 -1.69 -1.66 -1.64 -1.57 -1.47 0.22 0.28 0.29 0.31 0.38 0.40 0.41 0.43
0.8 of the way from Γ to X: -1.77 -1.76 -1.73 -1.68 -1.66 -1.63 -1.57 -1.47 0.22 0.29 0.29 0.31 0.38 0.39 0.41 0.43
0.2 of the way from Y to Γ: -1.79 -1.77 -1.75 -1.71 -1.66 -1.63 -1.59 -1.55 0.22 0.29 0.30 0.33 0.38 0.41 0.43 0.45
0.4 of the way from Y to Γ: -1.79 -1.76 -1.73 -1.68 -1.66 -1.62 -1.60 -1.52 0.22 0.29 0.30 0.32 0.38 0.41 0.43 0.44
0.6 of the way from Y to Γ: -1.77 -1.75 -1.72 -1.67 -1.64 -1.63 -1.59 -1.50 0.22 0.28 0.30 0.32 0.38 0.40 0.42 0.43
0.8 of the way from Y to Γ: -1.75 -1.73 -1.72 -1.66 -1.64 -1.62 -1.59 -1.49 0.22 0.28 0.29 0.32 0.38 0.40 0.41 0.43
0.2 of the way from Γ to Z: -1.76 -1.74 -1.73 -1.68 -1.66 -1.64 -1.60 -1.50 0.22 0.29 0.30 0.32 0.38 0.40 0.41 0.43
0.4 of the way from Γ to Z: -1.81 -1.79 -1.76 -1.73 -1.69 -1.67 -1.64 -1.55 0.23 0.29 0.31 0.32 0.38 0.40 0.41 0.43
0.6 of the way from Γ to Z: -1.84 -1.83 -1.79 -1.76 -1.73 -1.71 -1.68 -1.61 0.24 0.29 0.32 0.33 0.39 0.41 0.42 0.43
0.8 of the way from Γ to Z: -1.86 -1.84 -1.82 -1.78 -1.76 -1.73 -1.72 -1.67 0.26 0.29 0.32 0.34 0.39 0.41 0.42 0.44
0.2 of the way from R_2 to Γ: -1.85 -1.80 -1.77 -1.75 -1.72 -1.70 -1.68 -1.66 0.24 0.28 0.31 0.33 0.39 0.41 0.42 0.44
0.4 of the way from R_2 to Γ: -1.82 -1.77 -1.75 -1.73 -1.71 -1.69 -1.66 -1.64 0.23 0.29 0.31 0.32 0.39 0.41 0.42 0.43
0.6 of the way from R_2 to Γ: -1.80 -1.75 -1.74 -1.71 -1.68 -1.67 -1.63 -1.59 0.23 0.29 0.31 0.32 0.38 0.40 0.42 0.43
0.8 of the way from R_2 to Γ: -1.77 -1.73 -1.72 -1.67 -1.65 -1.63 -1.61 -1.53 0.22 0.28 0.30 0.32 0.38 0.40 0.41 0.43
0.2 of the way from Γ to T_2: -1.76 -1.73 -1.72 -1.68 -1.65 -1.63 -1.61 -1.53 0.22 0.28 0.30 0.31 0.38 0.40 0.41 0.43
0.4 of the way from Γ to T_2: -1.79 -1.76 -1.75 -1.71 -1.70 -1.68 -1.66 -1.60 0.23 0.29 0.31 0.32 0.39 0.40 0.42 0.43
0.6 of the way from Γ to T_2: -1.82 -1.79 -1.77 -1.76 -1.72 -1.69 -1.67 -1.64 0.24 0.29 0.31 0.33 0.39 0.41 0.42 0.43
0.8 of the way from Γ to T_2: -1.85 -1.83 -1.81 -1.78 -1.73 -1.70 -1.67 -1.64 0.25 0.28 0.31 0.34 0.39 0.41 0.42 0.44
0.2 of the way from U_2 to Γ: -1.87 -1.86 -1.80 -1.79 -1.78 -1.74 -1.72 -1.64 0.25 0.29 0.32 0.34 0.39 0.42 0.42 0.44
0.4 of the way from U_2 to Γ: -1.84 -1.83 -1.80 -1.76 -1.72 -1.72 -1.69 -1.60 0.24 0.29 0.32 0.32 0.39 0.41 0.42 0.44
0.6 of the way from U_2 to Γ: -1.81 -1.79 -1.77 -1.72 -1.69 -1.66 -1.63 -1.56 0.23 0.29 0.31 0.32 0.38 0.40 0.41 0.43
0.8 of the way from U_2 to Γ: -1.77 -1.74 -1.73 -1.68 -1.66 -1.62 -1.59 -1.51 0.22 0.29 0.30 0.32 0.38 0.40 0.41 0.43
0.2 of the way from Γ to V_2: -1.77 -1.74 -1.72 -1.67 -1.64 -1.62 -1.59 -1.48 0.22 0.28 0.29 0.32 0.38 0.40 0.41 0.43
0.4 of the way from Γ to V_2: -1.78 -1.75 -1.71 -1.68 -1.65 -1.63 -1.60 -1.49 0.22 0.29 0.30 0.32 0.38 0.40 0.42 0.43
0.6 of the way from Γ to V_2: -1.78 -1.76 -1.71 -1.69 -1.66 -1.64 -1.61 -1.51 0.22 0.29 0.30 0.32 0.38 0.41 0.42 0.44
0.8 of the way from Γ to V_2: -1.78 -1.77 -1.71 -1.69 -1.67 -1.65 -1.60 -1.54 0.22 0.29 0.30 0.33 0.39 0.41 0.43 0.45
The density of states per eV and atom, smeared by 0.1 eV, against the energy in eV from the valence top. An orbital's share counts only what lies in the atoms' spheres. Energies with no states are left out. Columns: total, Cl p, V d, Mn d, Fe d, up, down.
-6.6: 0.07 0.01 0.00 0.00 0.04 0.07 0.00
-6.4: 0.56 0.05 0.00 0.00 0.36 0.56 0.00
-6.2: 0.78 0.07 0.00 0.00 0.51 0.78 0.00
-6.0: 0.70 0.05 0.00 0.00 0.49 0.70 0.00
-5.8: 0.22 0.02 0.00 0.00 0.13 0.22 0.00
-5.6: 0.24 0.05 0.00 0.00 0.04 0.19 0.05
-5.4: 0.40 0.10 0.00 0.00 0.03 0.20 0.21
-5.2: 0.53 0.14 0.01 0.01 0.03 0.31 0.22
-5.0: 0.74 0.21 0.01 0.02 0.03 0.45 0.28
-4.8: 1.09 0.32 0.02 0.03 0.04 0.61 0.48
-4.6: 1.25 0.37 0.02 0.04 0.04 0.56 0.69
-4.4: 1.26 0.38 0.03 0.06 0.05 0.58 0.68
-4.2: 1.16 0.35 0.04 0.07 0.05 0.62 0.54
-4.0: 1.18 0.36 0.05 0.06 0.06 0.63 0.55
-3.8: 1.25 0.39 0.05 0.07 0.07 0.57 0.68
-3.6: 1.21 0.39 0.05 0.05 0.07 0.54 0.67
-3.4: 1.03 0.35 0.03 0.04 0.04 0.51 0.52
-3.2: 1.17 0.40 0.03 0.06 0.04 0.59 0.57
-3.0: 1.29 0.46 0.02 0.07 0.03 0.65 0.63
-2.8: 1.27 0.47 0.02 0.06 0.02 0.56 0.70
-2.6: 1.18 0.44 0.02 0.07 0.02 0.55 0.63
-2.4: 1.20 0.44 0.02 0.09 0.02 0.59 0.61
-2.2: 1.32 0.46 0.02 0.19 0.02 0.77 0.55
-2.0: 1.30 0.44 0.01 0.24 0.02 0.76 0.54
-1.8: 1.29 0.47 0.01 0.17 0.03 0.60 0.69
-1.6: 0.93 0.33 0.01 0.12 0.05 0.58 0.35
-1.4: 0.58 0.19 0.01 0.10 0.07 0.55 0.03
-1.2: 0.24 0.08 0.00 0.02 0.04 0.24 0.00
-1.0: 0.02 0.01 0.00 0.00 0.00 0.02 0.00
-0.8: 0.03 0.00 0.01 0.01 0.00 0.03 0.00
-0.6: 0.42 0.06 0.11 0.14 0.00 0.42 0.00
-0.4: 0.68 0.11 0.20 0.20 0.00 0.68 0.00
-0.2: 0.52 0.08 0.22 0.10 0.00 0.52 0.00
0.0: 0.17 0.02 0.08 0.02 0.01 0.16 0.01
0.2: 0.29 0.01 0.01 0.00 0.22 0.01 0.28
0.4: 0.69 0.03 0.00 0.00 0.55 0.00 0.69
0.6: 0.48 0.03 0.08 0.00 0.29 0.11 0.37
0.8: 0.32 0.02 0.21 0.00 0.02 0.30 0.02
1.0: 0.08 0.01 0.03 0.00 0.03 0.05 0.04
1.2: 0.33 0.04 0.00 0.00 0.21 0.00 0.33
1.4: 0.40 0.06 0.01 0.00 0.25 0.00 0.40
1.6: 0.14 0.02 0.00 0.00 0.09 0.00 0.14
1.8: 0.10 0.01 0.07 0.00 0.00 0.00 0.10
2.0: 0.31 0.02 0.21 0.01 0.01 0.01 0.30
2.2: 0.23 0.03 0.15 0.00 0.00 0.18 0.06
2.4: 0.21 0.03 0.13 0.00 0.00 0.21 0.00
2.6: 0.07 0.01 0.04 0.00 0.00 0.06 0.01
2.8: 0.25 0.01 0.14 0.03 0.00 0.05 0.20
3.0: 0.69 0.04 0.37 0.11 0.00 0.23 0.46
3.2: 0.72 0.04 0.36 0.16 0.00 0.17 0.56
3.4: 0.67 0.03 0.27 0.22 0.00 0.01 0.67
3.6: 0.83 0.04 0.28 0.35 0.00 0.00 0.83
3.8: 0.43 0.02 0.15 0.17 0.00 0.00 0.43
4.0: 0.13 0.01 0.02 0.08 0.00 0.00 0.13
4.2: 0.48 0.03 0.01 0.36 0.00 0.00 0.48
4.4: 0.32 0.02 0.01 0.24 0.00 0.00 0.32
4.6: 0.01 0.00 0.00 0.01 0.00 0.00 0.01
5.0: 0.01 0.00 0.00 0.00 0.00 0.01 0.00
5.2: 0.02 0.00 0.00 0.00 0.00 0.02 0.00
5.4: 0.04 0.00 0.00 0.00 0.00 0.04 0.00
5.6: 0.13 0.01 0.00 0.00 0.00 0.12 0.00
5.8: 0.20 0.02 0.00 0.00 0.00 0.19 0.00
6.0: 0.19 0.02 0.00 0.00 0.00 0.19 0.01
6.2: 0.25 0.03 0.00 0.00 0.00 0.24 0.02
6.4: 0.12 0.01 0.00 0.00 0.00 0.09 0.03
6.6: 0.08 0.01 0.00 0.00 0.00 0.03 0.05
6.8: 0.23 0.01 0.00 0.00 0.00 0.12 0.11
7.0: 0.38 0.02 0.00 0.00 0.00 0.18 0.20
7.2: 0.42 0.03 0.00 0.00 0.00 0.16 0.26
7.4: 0.50 0.03 0.00 0.00 0.00 0.24 0.26
7.6: 0.55 0.03 0.00 0.00 0.00 0.26 0.29
7.8: 0.61 0.03 0.00 0.00 0.00 0.35 0.26
8.0: 0.64 0.03 0.00 0.00 0.00 0.37 0.27
8.2: 0.63 0.03 0.00 0.01 0.00 0.32 0.31
8.4: 0.74 0.04 0.01 0.01 0.00 0.35 0.39
8.6: 0.71 0.04 0.01 0.01 0.00 0.36 0.34
8.8: 0.71 0.04 0.01 0.01 0.00 0.36 0.35
9.0: 0.78 0.05 0.01 0.01 0.01 0.46 0.32
9.2: 0.76 0.05 0.01 0.01 0.01 0.47 0.30
9.4: 0.88 0.05 0.01 0.01 0.01 0.49 0.39
9.6: 0.88 0.05 0.01 0.01 0.01 0.43 0.45

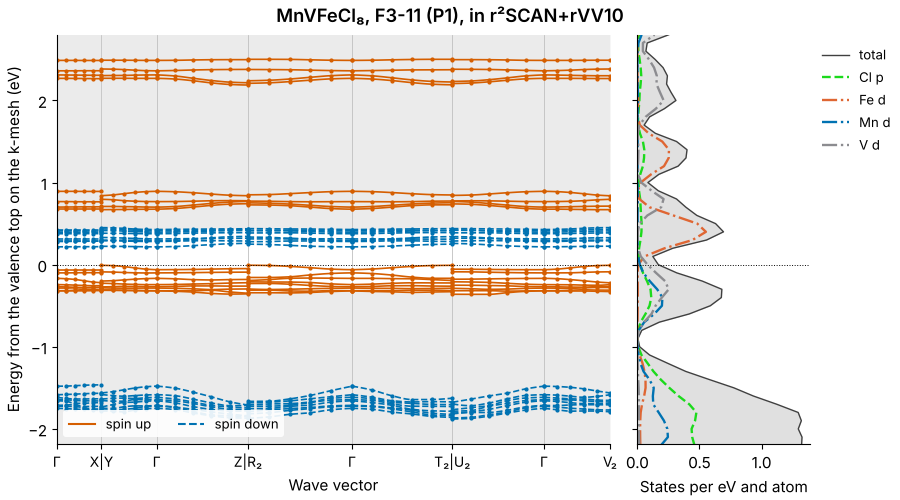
Bands and density of states of F3-11, in its cell of 44 atoms. The gap is 0.22 eV and indirect. The valence top lies at k = (0.25, 0.50, 0.00) in the calculated cell's axes with most weight on V d, and the conduction bottom at Γ with most on Fe d. Dots are calculated levels and lines join them in order of energy; only 16 bands round the valence top were kept for each spin, and any others lie in the grey areas.

F3-155, an ordering of polymorph F3, has 44 atoms in the cell that was calculated.
The relaxation didn't finish. Its last structure:
P1; a 6.819, b 11.033, c 13.881, α 96.2, β 102.6, γ 95.7
Mn 0.442 0.378 0.071
Mn 0.056 0.127 0.932
Mn 0.946 0.873 0.070
Mn 0.061 0.621 0.436
V 0.313 0.124 0.195
V 0.431 0.872 0.557
V 0.568 0.128 0.442
V 0.939 0.373 0.559
Fe 0.678 0.878 0.805
Fe 0.552 0.626 0.928
Fe 0.815 0.623 0.197
Fe 0.186 0.375 0.803
Cl 0.780 0.886 0.656
Cl 0.694 0.091 0.846
Cl 0.304 0.911 0.159
Cl 0.820 0.840 0.216
Cl 0.421 0.660 0.526
Cl 0.658 0.134 0.289
Cl 0.340 0.864 0.714
Cl 0.185 0.161 0.784
Cl 0.572 0.908 0.421
Cl 0.443 0.093 0.584
Cl 0.417 0.142 0.040
Cl 0.461 0.613 0.090
Cl 0.221 0.109 0.345
Cl 0.586 0.341 0.478
Cl 0.569 0.848 0.961
Cl 0.542 0.401 0.903
Cl 0.287 0.391 0.655
Cl 0.209 0.597 0.846
Cl 0.804 0.411 0.155
Cl 0.325 0.338 0.219
Cl 0.916 0.156 0.529
Cl 0.158 0.638 0.283
Cl 0.844 0.364 0.715
Cl 0.678 0.655 0.788
Cl 0.050 0.392 0.414
Cl 0.946 0.591 0.581
Cl 0.910 0.643 0.032
Cl 0.962 0.105 0.099
Cl 0.705 0.611 0.341
Cl 0.096 0.854 0.477
Cl 0.078 0.358 0.960
Cl 0.033 0.893 0.901
Mn has 6 Cl at 2.36–2.66 Å; V has 6 Cl at 2.29–2.46 Å; Fe has 6 Cl at 2.30–2.55 Å.
By those neighbours, the Mn polyhedra share edges with one another and form isolated groups; the V polyhedra share edges with one another and form isolated groups; the Fe polyhedra share edges with one another and form isolated groups. All the bonds between cations and anions together form sheets.
Volume 22.84 Å³/atom. Energy +9.1 meV/atom above DFT's lowest, where the learned potential had +9.5 above its own lowest of these.
On the final k-mesh, 4×2×2, the largest force is 0.263 eV/Å.
The gap is 0.04 eV, and the smallest direct one 0.17 eV.
The valence top lies at k = (0.500, 0.000, 0.000) in the calculated cell's axes in the down spin, and is 94% Fe d and 4% Cl p. Its inverse masses along x, y and z are 0.04, 0.13 and 0.01 per electron mass.
The conduction bottom lies at k = (0.500, 0.500, 0.000) in the calculated cell's axes in the up spin, and is 39% Mn d, 36% V d and 24% Cl p. Its inverse masses along x, y and z are 0.26, 0.06 and 0.22 per electron mass.
The net moment's size is 46.66 μB for the 44 atoms, with Cl -0.01 to 0.14, V 1.59 to 1.75, Fe 3.80 to 3.98 and Mn 4.13 to 4.38 in the atoms' spheres.
The relaxation and the bands in r²SCAN+rVV10 took 5898 s on 60 CPU cores (AMD EPYC), not counting earlier runs of it.

F3-305, an ordering of polymorph F3, has 44 atoms in the cell that was calculated.
The relaxation didn't finish. Its last structure:
P1; a 6.796, b 10.979, c 14.027, α 96.3, β 102.3, γ 96.7
Mn 0.320 0.128 0.197
Mn 0.446 0.372 0.076
Mn 0.835 0.620 0.197
Mn 0.057 0.126 0.931
V 0.554 0.625 0.932
V 0.190 0.375 0.804
V 0.937 0.373 0.562
V 0.068 0.622 0.439
Fe 0.670 0.882 0.802
Fe 0.437 0.876 0.557
Fe 0.558 0.129 0.435
Fe 0.941 0.880 0.074
Cl 0.783 0.884 0.658
Cl 0.696 0.093 0.844
Cl 0.277 0.896 0.147
Cl 0.814 0.846 0.208
Cl 0.415 0.656 0.529
Cl 0.669 0.135 0.289
Cl 0.336 0.861 0.716
Cl 0.178 0.160 0.782
Cl 0.570 0.906 0.420
Cl 0.452 0.092 0.586
Cl 0.412 0.144 0.030
Cl 0.457 0.605 0.084
Cl 0.219 0.104 0.353
Cl 0.586 0.344 0.476
Cl 0.572 0.849 0.963
Cl 0.543 0.403 0.900
Cl 0.286 0.393 0.658
Cl 0.214 0.595 0.846
Cl 0.803 0.403 0.150
Cl 0.311 0.347 0.217
Cl 0.917 0.160 0.526
Cl 0.181 0.642 0.293
Cl 0.846 0.366 0.713
Cl 0.669 0.656 0.790
Cl 0.068 0.406 0.421
Cl 0.945 0.593 0.584
Cl 0.906 0.653 0.025
Cl 0.939 0.096 0.092
Cl 0.730 0.611 0.352
Cl 0.091 0.844 0.477
Cl 0.081 0.358 0.958
Cl 0.025 0.893 0.906
Mn has 6 Cl at 2.37–2.74 Å; V has 6 Cl at 2.30–2.45 Å; Fe has 6 Cl at 2.28–2.62 Å.
By those neighbours, the Mn polyhedra share edges with one another and form isolated groups; the V polyhedra share edges with one another and form isolated groups; the Fe polyhedra share edges with one another and form isolated groups. All the bonds between cations and anions together form sheets.
Volume 22.86 Å³/atom. Energy +12.0 meV/atom above DFT's lowest, where the learned potential had +12.9 above its own lowest of these.
On the final k-mesh, 4×2×2, the largest force is 0.122 eV/Å.
The gap is 0.08 eV, and the smallest direct one 0.39 eV.
The valence top lies at k = (0.500, 0.500, 0.500) in the calculated cell's axes in the up spin, and is 58% V d, 21% Mn d and 20% Cl p. Its inverse masses along x, y and z are 0.05, 0.02 and 0.15 per electron mass.
The conduction bottom lies at k = (0.000, 0.500, 0.500) in the calculated cell's axes in the down spin, and is 94% Fe d and 5% Cl p. Its inverse masses along x, y and z are 0.02, 0.04 and 0.04 per electron mass.
The net moment's size is 47.37 μB for the 44 atoms, with Cl -0.03 to 0.17, Mn 4.28 to 4.36, Fe 3.90 to 3.98 and V 1.66 to 1.80 in the atoms' spheres.
The relaxation and the bands in r²SCAN+rVV10 took 10773 s on 60 CPU cores (AMD EPYC), not counting earlier runs of it.

S112, an ordered state of polymorph S81, has 22 atoms in the cell that was calculated.
Relaxed:
P2/c; a 6.084, b 7.206, c 12.282, α 90.0, β 109.4, γ 90.0
Mn 2e 0.000 0.740 0.750
V 2f 0.500 0.002 0.250
Fe 2e 0.000 0.270 0.750
Cl 4g 0.774 0.516 0.125
Cl 4g 0.250 0.010 0.868
Cl 4g 0.737 0.772 0.866
Cl 4g 0.749 0.235 0.862
Mn has 6 Cl at 2.48–2.60 Å; V has 6 Cl at 2.33–2.43 Å; Fe has 6 Cl at 2.29–2.55 Å.
By those neighbours, no two Mn share an anion; no two V share an anion; no two Fe share an anion. All the bonds between cations and anions together form sheets.
Volume 23.09 Å³/atom. Energy +3.5 meV/atom above DFT's lowest, where the learned potential had +2.8 above its own lowest of these.
On the final k-mesh, 4×3×2, the largest force is 0.011 eV/Å.
The gap is 0.30 eV, and the smallest direct one 0.80 eV.
The valence top lies at Y_2 in the up spin, and is 44% Mn d, 28% Cl p and 26% V d. Its inverse masses along x, y and z are 0.37, 0.20 and 0.35 per electron mass.
The conduction bottom lies at Γ in the down spin, and is 94% Fe d and 4% Cl p. Its inverse masses along x, y and z are 0.04, 0.36 and 0.10 per electron mass.
The net moment's size is 24.00 μB for the 22 atoms, with Cl 0.01 to 0.14, V 1.73, Mn 4.38 and Fe 3.98 in the atoms' spheres.
The relaxation and the bands in r²SCAN+rVV10 took 1293 s on 60 CPU cores (AMD EPYC).

S30, an ordered state, has 44 atoms in the cell that was calculated.
Its relaxation, from the learned potential's structure, with the volume in Å³/atom, the pressure in GPa, the largest force in eV/Å and the energy in meV/atom above the last step's:
22.815 +0.51 0.344 +1.66
23.272 +0.16 0.360 +2.03
22.923 -0.07 0.206 +0.63
22.977 +0.02 0.051 +0.14
22.918 +0.17 0.032 0.00
Relaxed:
P1; a 6.164, b 12.802, c 14.167, α 65.0, β 89.9, γ 84.9
Mn 0.227 0.491 0.044
Mn 0.724 0.490 0.905
Mn 0.807 0.990 0.107
Mn 0.305 0.990 0.968
V 0.229 0.491 0.780
V 0.222 0.487 0.536
V 0.809 0.992 0.843
V 0.799 0.989 0.599
Fe 0.726 0.489 0.169
Fe 0.728 0.485 0.414
Fe 0.305 0.991 0.232
Fe 0.305 0.986 0.477
Cl 0.599 0.371 0.333
Cl 0.396 0.609 0.115
Cl 0.556 0.370 0.834
Cl 0.472 0.105 0.805
Cl 0.064 0.370 0.464
Cl 0.107 0.370 0.701
Cl 0.850 0.607 0.244
Cl 0.635 0.872 0.268
Cl 0.565 0.370 0.571
Cl 0.391 0.604 0.379
Cl 0.089 0.371 0.949
Cl 0.945 0.111 0.922
Cl 0.353 0.604 0.617
Cl 0.893 0.607 0.480
Cl 0.863 0.608 0.995
Cl 0.167 0.869 0.152
Cl 0.177 0.872 0.396
Cl 0.976 0.109 0.177
Cl 0.136 0.871 0.897
Cl 0.891 0.604 0.741
Cl 0.641 0.870 0.528
Cl 0.686 0.872 0.764
Cl 0.429 0.108 0.307
Cl 0.055 0.371 0.205
Cl 0.142 0.871 0.633
Cl 0.968 0.106 0.441
Cl 0.670 0.872 0.013
Cl 0.363 0.611 0.859
Cl 0.931 0.106 0.679
Cl 0.469 0.107 0.543
Cl 0.445 0.110 0.059
Cl 0.586 0.369 0.088
Mn has 6 Cl at 2.44–2.61 Å; V has 6 Cl at 2.32–2.45 Å; Fe has 6 Cl at 2.34–2.49 Å.
By those neighbours, the Mn polyhedra share edges with one another and form chains; the V polyhedra share edges with one another and form isolated groups; the Fe polyhedra share edges with one another and form isolated groups. All the bonds between cations and anions together form sheets.

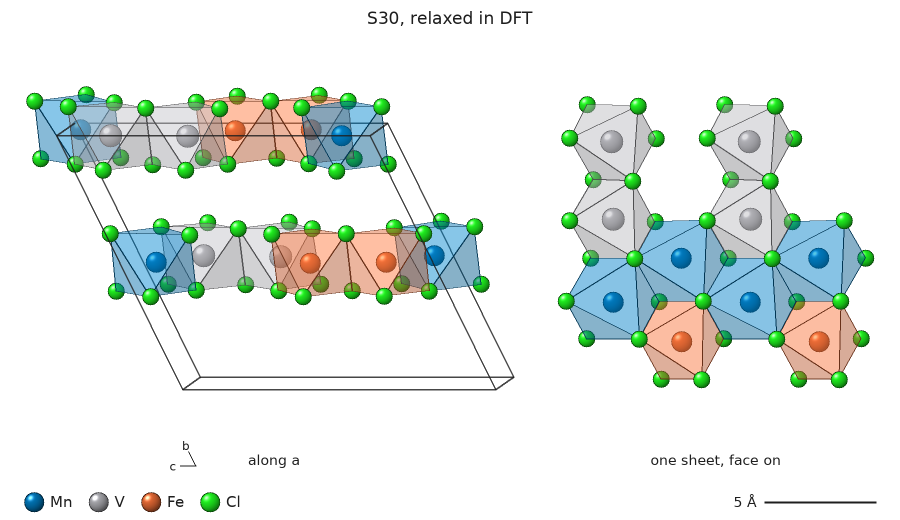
S30, relaxed in DFT, seen along a (left) and as one sheet, face on (right), with its conventional cell outlined. Polyhedra are drawn round Mn, V and Fe.

Volume 22.92 Å³/atom. Energy +1.8 meV/atom above DFT's lowest, where the learned potential had +1.1 above its own lowest of these.
On the final k-mesh, 4×2×2, the largest force is 0.035 eV/Å.
The gap is 0.20 eV, and the smallest direct one 0.73 eV.
The valence top lies at k = (0.250, 0.500, 0.000) in the calculated cell's axes in the up spin, and is 65% V d, 19% Cl p and 15% Mn d. Its inverse masses along x, y and z are 0.30, 0.14 and 0.14 per electron mass.
The conduction bottom lies at k = (0.000, 0.000, 0.000) in the calculated cell's axes in the down spin, and is 94% Fe d and 5% Cl p. Its inverse masses along x, y and z are 0.10, 0.14 and 0.16 per electron mass.
The net moment's size is 48.00 μB for the 44 atoms, with Cl -0.01 to 0.17, V 1.74 to 1.76, Mn 4.36 to 4.38 and Fe 3.99 in the atoms' spheres.
The relaxation and the bands in r²SCAN+rVV10 took 15328 s on 60 CPU cores (Intel(R) Xeon(R) Processor).
The density of states per eV and atom, smeared by 0.1 eV, against the energy in eV from the valence top. An orbital's share counts only what lies in the atoms' spheres. Energies with no states are left out. Columns: total, Cl p, V d, Mn d, Fe d, up, down.
-6.6: 0.09 0.01 0.00 0.00 0.06 0.09 0.00
-6.4: 0.59 0.06 0.00 0.00 0.38 0.59 0.00
-6.2: 0.81 0.07 0.00 0.00 0.53 0.81 0.00
-6.0: 0.66 0.04 0.00 0.00 0.46 0.66 0.00
-5.8: 0.16 0.01 0.00 0.00 0.10 0.16 0.00
-5.6: 0.26 0.06 0.00 0.00 0.05 0.19 0.07
-5.4: 0.44 0.11 0.00 0.01 0.04 0.25 0.19
-5.2: 0.50 0.13 0.01 0.01 0.03 0.31 0.19
-5.0: 0.71 0.20 0.01 0.01 0.02 0.40 0.31
-4.8: 1.01 0.29 0.01 0.03 0.03 0.56 0.45
-4.6: 1.36 0.40 0.02 0.04 0.05 0.63 0.73
-4.4: 1.28 0.38 0.03 0.06 0.05 0.59 0.69
-4.2: 1.16 0.35 0.04 0.07 0.05 0.62 0.55
-4.0: 1.19 0.36 0.05 0.07 0.06 0.63 0.56
-3.8: 1.24 0.38 0.05 0.06 0.07 0.56 0.68
-3.6: 1.14 0.37 0.05 0.05 0.06 0.51 0.64
-3.4: 0.99 0.33 0.03 0.04 0.04 0.49 0.50
-3.2: 1.17 0.41 0.03 0.05 0.04 0.62 0.56
-3.0: 1.33 0.47 0.03 0.08 0.03 0.66 0.67
-2.8: 1.26 0.46 0.02 0.07 0.02 0.58 0.68
-2.6: 1.16 0.44 0.02 0.06 0.02 0.54 0.62
-2.4: 1.28 0.48 0.02 0.08 0.02 0.63 0.65
-2.2: 1.35 0.48 0.02 0.18 0.02 0.76 0.60
-2.0: 1.34 0.45 0.01 0.25 0.02 0.76 0.58
-1.8: 1.26 0.46 0.01 0.18 0.03 0.64 0.63
-1.6: 0.86 0.30 0.01 0.13 0.05 0.54 0.32
-1.4: 0.58 0.19 0.01 0.10 0.06 0.55 0.03
-1.2: 0.23 0.08 0.00 0.02 0.04 0.23 0.00
-1.0: 0.02 0.01 0.00 0.00 0.00 0.02 0.00
-0.8: 0.03 0.00 0.01 0.01 0.00 0.03 0.00
-0.6: 0.39 0.06 0.11 0.13 0.00 0.39 0.00
-0.4: 0.67 0.11 0.18 0.21 0.00 0.67 0.00
-0.2: 0.54 0.08 0.24 0.10 0.00 0.54 0.00
0.0: 0.20 0.03 0.09 0.02 0.01 0.18 0.01
0.2: 0.33 0.02 0.01 0.00 0.26 0.01 0.32
0.4: 0.71 0.03 0.00 0.00 0.57 0.00 0.71
0.6: 0.37 0.02 0.05 0.00 0.24 0.07 0.30
0.8: 0.33 0.02 0.22 0.00 0.01 0.31 0.02
1.0: 0.15 0.02 0.05 0.00 0.05 0.07 0.07
1.2: 0.35 0.05 0.01 0.00 0.23 0.00 0.35
1.4: 0.34 0.05 0.00 0.00 0.22 0.00 0.34
1.6: 0.14 0.02 0.00 0.00 0.09 0.00 0.14
1.8: 0.04 0.00 0.03 0.00 0.00 0.00 0.04
2.0: 0.30 0.01 0.21 0.00 0.01 0.00 0.30
2.2: 0.22 0.02 0.15 0.00 0.00 0.11 0.11
2.4: 0.31 0.04 0.20 0.00 0.00 0.31 0.00
2.6: 0.08 0.01 0.05 0.00 0.00 0.04 0.04
2.8: 0.28 0.01 0.15 0.04 0.00 0.03 0.26
3.0: 0.51 0.03 0.27 0.09 0.00 0.24 0.27
3.2: 0.77 0.04 0.38 0.17 0.00 0.18 0.58
3.4: 0.69 0.03 0.28 0.22 0.00 0.01 0.68
3.6: 0.81 0.04 0.28 0.34 0.00 0.00 0.81
3.8: 0.45 0.03 0.17 0.18 0.00 0.00 0.45
4.0: 0.16 0.01 0.04 0.08 0.00 0.00 0.16
4.2: 0.47 0.03 0.01 0.35 0.00 0.00 0.47
4.4: 0.34 0.02 0.01 0.26 0.00 0.00 0.34
4.6: 0.02 0.00 0.00 0.01 0.00 0.00 0.02
5.0: 0.01 0.00 0.00 0.00 0.00 0.01 0.00
5.2: 0.02 0.00 0.00 0.00 0.00 0.02 0.00
5.4: 0.07 0.01 0.00 0.00 0.00 0.07 0.00
5.6: 0.11 0.01 0.00 0.00 0.00 0.11 0.00
5.8: 0.19 0.02 0.00 0.00 0.00 0.19 0.00
6.0: 0.19 0.02 0.00 0.00 0.00 0.18 0.01
6.2: 0.24 0.03 0.00 0.00 0.00 0.21 0.02
6.4: 0.16 0.02 0.00 0.00 0.00 0.12 0.05
6.6: 0.09 0.01 0.00 0.00 0.00 0.03 0.05
6.8: 0.20 0.01 0.00 0.00 0.00 0.08 0.12
7.0: 0.34 0.02 0.00 0.00 0.00 0.18 0.16
7.2: 0.45 0.03 0.00 0.00 0.00 0.22 0.23
7.4: 0.47 0.03 0.00 0.00 0.00 0.19 0.28
7.6: 0.57 0.03 0.00 0.00 0.00 0.27 0.30
7.8: 0.58 0.03 0.00 0.00 0.00 0.31 0.27
8.0: 0.64 0.03 0.00 0.00 0.00 0.37 0.27
8.2: 0.68 0.04 0.00 0.00 0.00 0.36 0.32
8.4: 0.71 0.04 0.01 0.01 0.00 0.35 0.36

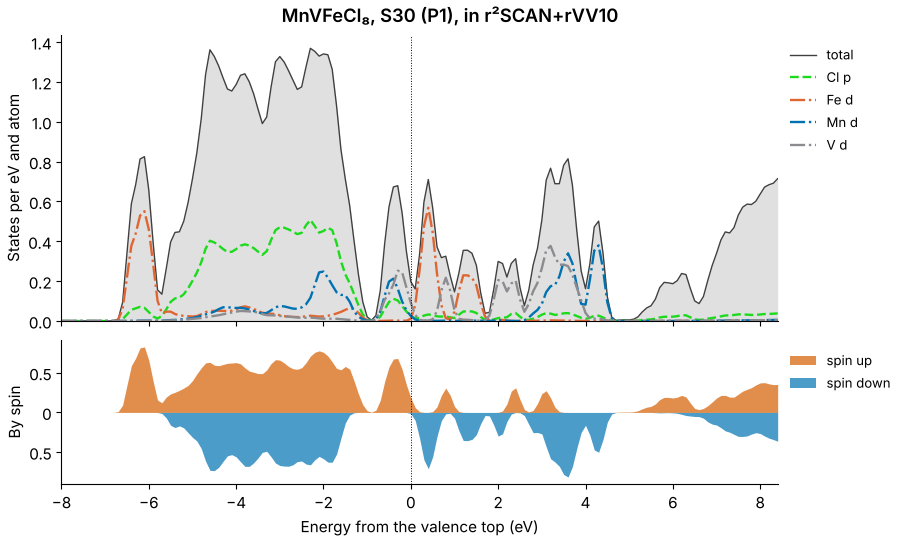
Density of states of S30, smeared by 0.1 eV. The gap on the k-mesh is 0.20 eV. The valence top has most weight on V d, and the conduction bottom on Fe d. No bands along a path were calculated for this cell of 44 atoms.

S32, an ordered state, has 44 atoms in the cell that was calculated.
Its relaxation, from the learned potential's structure, with the volume in Å³/atom, the pressure in GPa, the largest force in eV/Å and the energy in meV/atom above the last step's:
22.805 +0.51 0.311 +1.71
23.251 +0.19 0.335 +2.15
22.862 -0.03 0.193 +0.82
22.903 +0.06 0.069 +0.36
22.894 +0.18 0.106 +0.13
22.886 +0.28 0.306 +0.39
22.885 +0.16 0.032 0.00
Relaxed:
P1; a 6.164, b 12.782, c 14.156, α 65.1, β 89.7, γ 84.7
Mn 0.144 0.490 0.065
Mn 0.643 0.489 0.926
Mn 0.221 0.990 0.753
Mn 0.720 0.989 0.613
V 0.148 0.491 0.801
V 0.140 0.488 0.557
V 0.225 0.992 0.488
V 0.215 0.989 0.245
Fe 0.643 0.488 0.191
Fe 0.646 0.486 0.435
Fe 0.720 0.991 0.878
Fe 0.722 0.986 0.123
Cl 0.517 0.369 0.355
Cl 0.811 0.606 0.763
Cl 0.475 0.370 0.854
Cl 0.390 0.109 0.824
Cl 0.982 0.370 0.485
Cl 0.022 0.373 0.721
Cl 0.282 0.610 0.881
Cl 0.049 0.871 0.914
Cl 0.484 0.371 0.592
Cl 0.781 0.607 0.017
Cl 0.008 0.370 0.970
Cl 0.845 0.108 0.953
Cl 0.769 0.605 0.265
Cl 0.313 0.608 0.137
Cl 0.271 0.605 0.637
Cl 0.582 0.870 0.797
Cl 0.593 0.872 0.042
Cl 0.885 0.108 0.188
Cl 0.551 0.870 0.542
Cl 0.308 0.605 0.399
Cl 0.057 0.869 0.174
Cl 0.100 0.873 0.409
Cl 0.347 0.106 0.325
Cl 0.973 0.369 0.226
Cl 0.559 0.872 0.280
Cl 0.888 0.106 0.451
Cl 0.085 0.871 0.658
Cl 0.811 0.609 0.499
Cl 0.858 0.110 0.705
Cl 0.360 0.110 0.569
Cl 0.382 0.105 0.087
Cl 0.504 0.368 0.109
Mn has 6 Cl at 2.44–2.62 Å; V has 6 Cl at 2.32–2.45 Å; Fe has 6 Cl at 2.34–2.49 Å.
By those neighbours, the Mn polyhedra share edges with one another and form chains; the V polyhedra share edges with one another and form isolated groups; the Fe polyhedra share edges with one another and form isolated groups. All the bonds between cations and anions together form sheets.

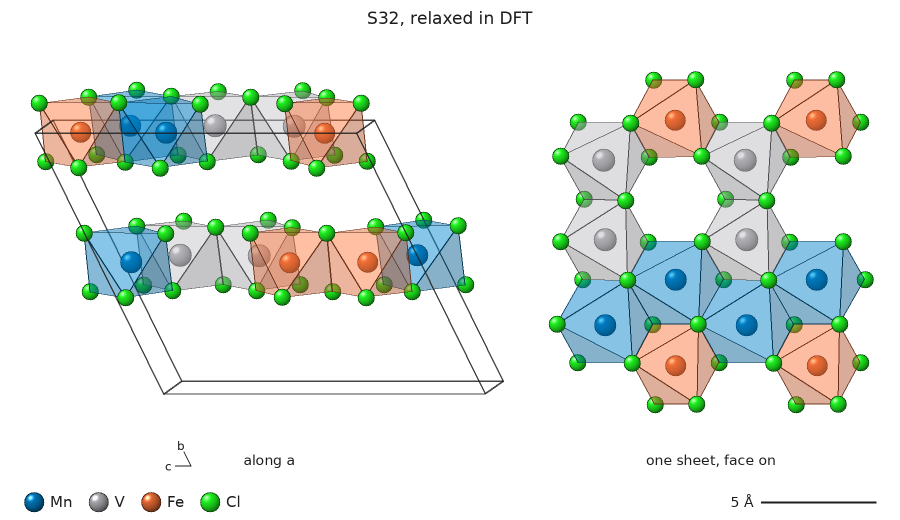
S32, relaxed in DFT, seen along a (left) and as one sheet, face on (right), with its conventional cell outlined. Polyhedra are drawn round Mn, V and Fe.

Volume 22.89 Å³/atom. Energy +1.6 meV/atom above DFT's lowest, where the learned potential had +1.1 above its own lowest of these.
On the final k-mesh, 4×2×2, the largest force is 0.032 eV/Å.
The gap is 0.25 eV, and the smallest direct one 0.74 eV.
The valence top lies at k = (0.250, 0.000, 0.000) in the calculated cell's axes in the up spin, and is 62% V d, 19% Cl p and 18% Mn d. Its inverse masses along x, y and z are 0.27, 0.07 and 0.13 per electron mass.
The conduction bottom lies at k = (0.000, 0.500, 0.000) in the calculated cell's axes in the down spin, and is 94% Fe d and 5% Cl p. Its inverse masses along x, y and z are 0.08, 0.04 and 0.20 per electron mass.
The net moment's size is 48.00 μB for the 44 atoms, with Cl -0.01 to 0.17, V 1.74 to 1.76, Mn 4.36 to 4.38 and Fe 3.98 in the atoms' spheres.
The relaxation and the bands in r²SCAN+rVV10 took 16585 s on 60 CPU cores (Intel(R) Xeon(R) Processor).
The density of states per eV and atom, smeared by 0.1 eV, against the energy in eV from the valence top. An orbital's share counts only what lies in the atoms' spheres. Energies with no states are left out. Columns: total, Cl p, V d, Mn d, Fe d, up, down.
-6.6: 0.04 0.00 0.00 0.00 0.03 0.04 0.00
-6.4: 0.53 0.05 0.00 0.00 0.34 0.53 0.00
-6.2: 0.76 0.07 0.00 0.00 0.49 0.76 0.00
-6.0: 0.73 0.05 0.00 0.00 0.50 0.73 0.00
-5.8: 0.23 0.01 0.00 0.00 0.16 0.22 0.00
-5.6: 0.21 0.04 0.00 0.00 0.04 0.17 0.04
-5.4: 0.45 0.11 0.00 0.01 0.04 0.26 0.20
-5.2: 0.49 0.13 0.01 0.01 0.03 0.30 0.19
-5.0: 0.68 0.19 0.01 0.01 0.02 0.38 0.29
-4.8: 0.98 0.28 0.01 0.02 0.03 0.54 0.43
-4.6: 1.32 0.39 0.02 0.04 0.05 0.63 0.69
-4.4: 1.30 0.39 0.03 0.06 0.05 0.59 0.71
-4.2: 1.14 0.34 0.04 0.07 0.05 0.59 0.55
-4.0: 1.16 0.35 0.05 0.06 0.05 0.63 0.53
-3.8: 1.28 0.40 0.05 0.07 0.07 0.60 0.68
-3.6: 1.15 0.37 0.05 0.05 0.06 0.50 0.65
-3.4: 1.01 0.34 0.04 0.04 0.05 0.49 0.52
-3.2: 1.13 0.39 0.03 0.05 0.04 0.59 0.54
-3.0: 1.32 0.47 0.03 0.07 0.03 0.65 0.67
-2.8: 1.25 0.46 0.02 0.07 0.02 0.60 0.65
-2.6: 1.20 0.45 0.02 0.06 0.02 0.54 0.65
-2.4: 1.23 0.46 0.02 0.08 0.02 0.58 0.64
-2.2: 1.36 0.49 0.02 0.16 0.03 0.74 0.61
-2.0: 1.33 0.44 0.01 0.25 0.02 0.78 0.55
-1.8: 1.30 0.46 0.01 0.19 0.03 0.65 0.65
-1.6: 0.93 0.33 0.01 0.13 0.04 0.53 0.41
-1.4: 0.63 0.20 0.01 0.11 0.06 0.58 0.05
-1.2: 0.29 0.10 0.00 0.03 0.05 0.29 0.00
-1.0: 0.04 0.01 0.00 0.00 0.01 0.04 0.00
-0.8: 0.02 0.00 0.00 0.00 0.00 0.02 0.00
-0.6: 0.33 0.05 0.09 0.11 0.00 0.33 0.00
-0.4: 0.63 0.10 0.17 0.20 0.00 0.63 0.00
-0.2: 0.60 0.09 0.26 0.12 0.00 0.60 0.00
0.0: 0.23 0.03 0.11 0.03 0.00 0.23 0.01
0.2: 0.25 0.01 0.01 0.00 0.18 0.01 0.23
0.4: 0.69 0.03 0.00 0.00 0.55 0.00 0.69
0.6: 0.45 0.03 0.04 0.00 0.32 0.05 0.40
0.8: 0.34 0.02 0.21 0.00 0.03 0.30 0.03
1.0: 0.13 0.01 0.07 0.00 0.02 0.10 0.03
1.2: 0.35 0.05 0.01 0.00 0.22 0.00 0.35
1.4: 0.35 0.05 0.00 0.00 0.22 0.00 0.35
1.6: 0.18 0.03 0.00 0.00 0.12 0.00 0.18
1.8: 0.04 0.00 0.02 0.00 0.01 0.00 0.04
2.0: 0.28 0.01 0.19 0.00 0.01 0.00 0.28
2.2: 0.25 0.02 0.17 0.00 0.00 0.10 0.14
2.4: 0.30 0.04 0.19 0.00 0.00 0.30 0.00
2.6: 0.08 0.01 0.05 0.00 0.00 0.05 0.03
2.8: 0.24 0.01 0.13 0.03 0.00 0.01 0.24
3.0: 0.42 0.03 0.22 0.07 0.00 0.19 0.24
3.2: 0.80 0.04 0.40 0.17 0.00 0.25 0.55
3.4: 0.67 0.03 0.29 0.21 0.00 0.02 0.66
3.6: 0.84 0.04 0.29 0.34 0.00 0.00 0.84
3.8: 0.51 0.03 0.18 0.21 0.00 0.00 0.51
4.0: 0.16 0.01 0.05 0.07 0.00 0.00 0.16
4.2: 0.43 0.02 0.01 0.32 0.00 0.00 0.43
4.4: 0.41 0.02 0.01 0.31 0.00 0.00 0.41
4.6: 0.04 0.00 0.00 0.03 0.00 0.00 0.04
5.2: 0.02 0.00 0.00 0.00 0.00 0.02 0.00
5.4: 0.05 0.01 0.00 0.00 0.00 0.05 0.00
5.6: 0.12 0.01 0.00 0.00 0.00 0.12 0.00
5.8: 0.15 0.02 0.00 0.00 0.00 0.14 0.01
6.0: 0.21 0.02 0.00 0.00 0.00 0.21 0.00
6.2: 0.25 0.03 0.00 0.00 0.00 0.23 0.02
6.4: 0.16 0.02 0.00 0.00 0.00 0.13 0.03
6.6: 0.10 0.01 0.00 0.00 0.00 0.03 0.07
6.8: 0.16 0.01 0.00 0.00 0.00 0.07 0.09
7.0: 0.34 0.02 0.00 0.00 0.00 0.15 0.19
7.2: 0.41 0.03 0.00 0.00 0.00 0.20 0.21
7.4: 0.45 0.03 0.00 0.00 0.00 0.19 0.26
7.6: 0.56 0.03 0.00 0.00 0.00 0.27 0.29
7.8: 0.58 0.03 0.00 0.00 0.00 0.31 0.27
8.0: 0.67 0.03 0.00 0.00 0.00 0.41 0.26
8.2: 0.66 0.04 0.00 0.00 0.00 0.35 0.31
8.4: 0.69 0.04 0.00 0.01 0.00 0.32 0.38

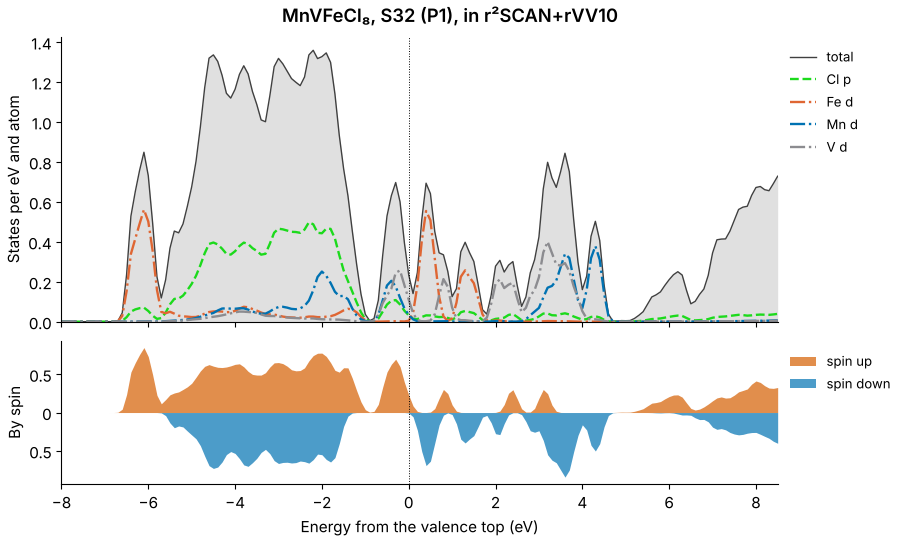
Density of states of S32, smeared by 0.1 eV. The gap on the k-mesh is 0.25 eV. The valence top has most weight on V d, and the conduction bottom on Fe d. No bands along a path were calculated for this cell of 44 atoms.

S384, an ordered state, has 22 atoms in the cell that was calculated.
Relaxed:
Pnc2; a 6.073, b 5.803, c 14.113, α 90.0, β 90.0, γ 90.0
Mn 2a 0.000 0.000 0.635
V 2b 0.500 0.500 0.001
Fe 2a 0.000 0.500 0.862
Cl 4c 0.170 0.741 0.756
Cl 4c 0.171 0.736 0.996
Cl 4c 0.677 0.775 0.380
Cl 4c 0.662 0.768 0.617
Mn has 6 Cl at 2.47–2.61 Å; V has 6 Cl at 2.33–2.42 Å; Fe has 6 Cl at 2.28–2.56 Å.
By those neighbours, no two Mn share an anion; no two V share an anion; no two Fe share an anion. All the bonds between cations and anions together form a three-dimensional network.
Volume 22.61 Å³/atom. Energy +11.1 meV/atom above DFT's lowest, where the learned potential had +6.9 above its own lowest of these.
On the final k-mesh, 4×4×2, the largest force is 0.030 eV/Å.
The gap is 0.30 eV, and the smallest direct one 0.79 eV.
The valence top lies at Γ in the up spin, and is 53% V d, 23% Cl p and 20% Mn d. Its inverse masses along x, y and z are 0.35, 0.48 and 0.89 per electron mass.
The conduction bottom lies at 0.5 of the way from R to T in the down spin, and is 94% Fe d and 4% Cl p. Its inverse masses along x, y and z are 0.07, 0.08 and 0.05 per electron mass.
The net moment's size is 24.00 μB for the 22 atoms, with Cl 0.01 to 0.13, V 1.74, Mn 4.39 and Fe 3.98 in the atoms' spheres.
The relaxation and the bands in r²SCAN+rVV10 took 2625 s on 60 CPU cores (Intel(R) Xeon(R) Processor).

S494, an ordered state, has 22 atoms in the cell that was calculated.
Relaxed:
P1; a 7.203, b 9.065, c 9.160, α 78.8, β 67.0, γ 66.7
Mn 0.765 0.502 0.500
Mn 0.260 0.000 0.000
V 0.242 0.498 0.496
V 0.249 0.750 0.751
Fe 0.727 0.999 0.003
Fe 0.763 0.249 0.249
Cl 0.939 0.698 0.452
Cl 0.396 0.947 0.715
Cl 0.924 0.953 0.728
Cl 0.577 0.291 0.531
Cl 0.064 0.051 0.288
Cl 0.901 0.209 0.969
Cl 0.401 0.705 0.468
Cl 0.902 0.449 0.213
Cl 0.077 0.795 0.033
Cl 0.589 0.800 0.049
Cl 0.428 0.455 0.225
Cl 0.557 0.552 0.786
Cl 0.440 0.199 0.952
Cl 0.104 0.549 0.773
Cl 0.091 0.303 0.548
Cl 0.605 0.048 0.273
Mn has 6 Cl at 2.43–2.67 Å; V has 6 Cl at 2.31–2.50 Å; Fe has 6 Cl at 2.28–2.58 Å.
By those neighbours, no two Mn share an anion; the V polyhedra share edges with one another and form isolated groups; the Fe polyhedra share edges with one another and form isolated groups. All the bonds between cations and anions together form sheets.
Volume 22.94 Å³/atom. Energy +9.6 meV/atom above DFT's lowest, where the learned potential had +9.2 above its own lowest of these.
On the final k-mesh, 4×3×3, the largest force is 0.019 eV/Å.
The gap is 0.18 eV, and the smallest direct one 0.70 eV.
The valence top lies at Γ in the up spin, and is 42% V d, 33% Mn d and 24% Cl p. Its inverse masses along x, y and z are 0.34, 0.21 and 0.10 per electron mass.
The conduction bottom lies at U in the down spin, and is 95% Fe d and 4% Cl p. Its inverse masses along x, y and z are 0.03, 0.07 and 0.07 per electron mass.
The net moment's size is 24.00 μB for the 22 atoms, with Cl -0.01 to 0.15, V 1.73, Mn 4.38 and Fe 3.98 to 3.99 in the atoms' spheres.
The relaxation and the bands in r²SCAN+rVV10 took 20941 s on 60 CPU cores (Intel(R) Xeon(R) Processor), not counting earlier runs of it.

S71, an ordered state, has 22 atoms in the cell that was calculated.
Its relaxation, from the learned potential's structure, with the volume in Å³/atom, the pressure in GPa, the largest force in eV/Å and the energy in meV/atom above the last step's:
22.910 +0.51 0.127 +0.57
23.371 +0.11 0.125 +0.73
23.045 +0.06 0.049 +0.06
23.076 +0.08 0.004 0.00
Relaxed:
C2/m; a 12.214, b 14.356, c 6.145, α 90.0, β 109.6, γ 90.0
Mn 4g 0.500 0.371 0.000
V 4i 0.248 0.000 0.987
Fe 4g 0.500 0.135 0.000
Cl 8j 0.387 0.241 0.748
Cl 8j 0.132 0.117 0.767
Cl 8j 0.376 0.115 0.222
Cl 4i 0.868 0.000 0.761
Cl 4i 0.621 0.000 0.237
Mn has 6 Cl at 2.49–2.58 Å; V has 6 Cl at 2.32–2.44 Å; Fe has 6 Cl at 2.27–2.57 Å.
By those neighbours, the Mn polyhedra share edges with one another and form isolated groups; no two V share an anion; the Fe polyhedra share edges with one another and form isolated groups. All the bonds between cations and anions together form sheets.

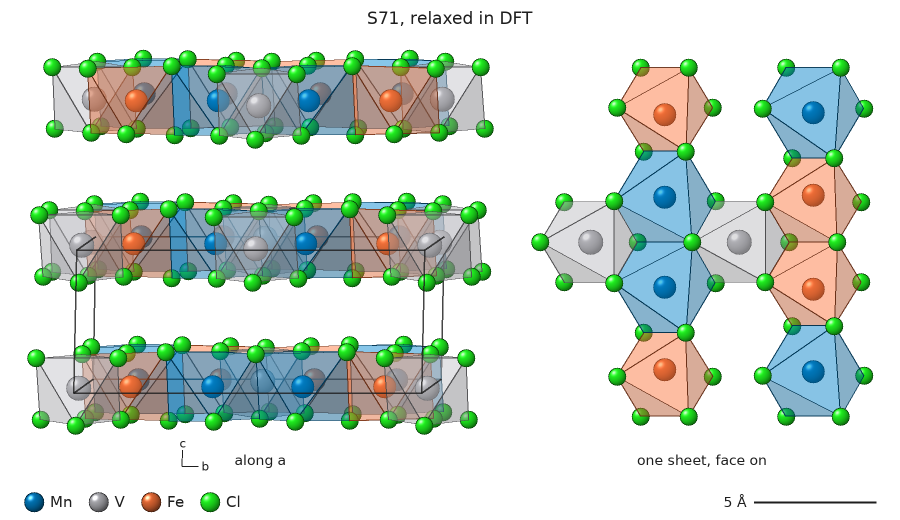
S71, relaxed in DFT, seen along a (left) and as one sheet, face on (right), with its conventional cell outlined. Polyhedra are drawn round Mn, V and Fe.

Volume 23.08 Å³/atom. Energy +2.4 meV/atom above DFT's lowest, where the learned potential had +1.9 above its own lowest of these.
On the final k-mesh, 4×3×3, the largest force is 0.005 eV/Å.
The gap is 0.31 eV, and the smallest direct one 0.78 eV.
The valence top lies at M_2 in the up spin, and is 44% Mn d, 27% V d and 27% Cl p. Its inverse masses along x, y and z are 0.28, 0.37 and 0.26 per electron mass.
The conduction bottom lies at M_2 in the down spin, and is 93% Fe d and 6% Cl p, 2-fold degenerate or nearly so. Its inverse masses along x, y and z, as a mean over those bands, are 0.13, 0.06 and 0.08 per electron mass.
The net moment's size is 24.00 μB for the 22 atoms, with Cl 0.01 to 0.15, V 1.73, Mn 4.39 and Fe 3.97 in the atoms' spheres.
The relaxation and the bands in r²SCAN+rVV10 took 1777 s on 60 CPU cores (AMD EPYC).
The bands nearest the valence top, in eV from it, for the up spin:
Γ: -0.70 -0.69 -0.63 -0.52 -0.27 -0.14 -0.09 0.00 0.81 1.02 2.25 2.59 3.07 3.15 4.60 6.15
A: -0.68 -0.66 -0.65 -0.64 -0.15 -0.12 -0.11 -0.10 0.90 0.93 2.43 2.45 3.12 3.14 5.66 5.80
I_2: -0.73 -0.67 -0.64 -0.54 -0.27 -0.11 -0.09 0.01 0.82 1.01 2.28 2.57 3.09 3.16 5.05 6.00
I: -0.73 -0.67 -0.64 -0.54 -0.27 -0.11 -0.09 0.01 0.82 1.01 2.28 2.57 3.09 3.16 5.05 6.00
M_2: -0.74 -0.67 -0.64 -0.52 -0.29 -0.10 -0.08 0.03 0.81 1.02 2.26 2.59 3.08 3.16 4.99 5.97
Y: -0.74 -0.67 -0.61 -0.54 -0.17 -0.14 -0.12 -0.09 0.89 0.93 2.43 2.44 3.09 3.12 5.67 5.92
L_2: -0.68 -0.59 -0.56 -0.55 -0.29 -0.18 -0.11 -0.05 0.90 0.95 2.42 2.43 3.12 3.13 5.58 5.72
V_2: -0.69 -0.62 -0.59 -0.54 -0.24 -0.20 -0.11 -0.05 0.90 0.94 2.42 2.43 3.10 3.11 5.42 5.56
0.5 of the way from Γ to A: -0.71 -0.65 -0.64 -0.59 -0.19 -0.18 -0.07 -0.04 0.86 0.97 2.35 2.51 3.10 3.14 5.09 5.97
0.5 of the way from A to I_2: -0.69 -0.69 -0.64 -0.61 -0.19 -0.13 -0.09 -0.06 0.87 0.96 2.37 2.49 3.10 3.15 5.38 5.86
0.5 of the way from I to M_2: -0.74 -0.67 -0.64 -0.53 -0.29 -0.10 -0.09 0.02 0.81 1.02 2.27 2.58 3.08 3.16 5.00 5.98
0.5 of the way from M_2 to Γ: -0.60 -0.57 -0.55 -0.55 -0.28 -0.24 -0.06 -0.04 0.81 1.02 2.26 2.59 3.06 3.15 5.28 5.63
0.5 of the way from Γ to Y: -0.72 -0.69 -0.62 -0.54 -0.22 -0.14 -0.11 -0.04 0.85 0.98 2.34 2.51 3.08 3.13 5.02 5.99
0.5 of the way from L_2 to Γ: -0.66 -0.62 -0.57 -0.55 -0.24 -0.22 -0.07 -0.05 0.84 1.00 2.31 2.54 3.08 3.15 5.17 5.92
0.5 of the way from Γ to V_2: -0.70 -0.64 -0.61 -0.53 -0.26 -0.16 -0.10 -0.03 0.84 0.99 2.30 2.54 3.08 3.14 4.86 6.06
The bands nearest the valence top, in eV from it, for the down spin:
Γ: -2.15 -1.99 -1.88 -1.73 -1.67 -1.62 -1.58 -1.49 0.36 0.38 0.42 0.43 0.45 0.47 1.15 1.27
A: -2.19 -2.10 -1.85 -1.80 -1.74 -1.73 -1.62 -1.58 0.36 0.37 0.38 0.41 0.45 0.50 1.05 1.29
I_2: -2.26 -2.20 -1.94 -1.85 -1.84 -1.78 -1.75 -1.52 0.34 0.34 0.39 0.41 0.47 0.52 1.13 1.21
I: -2.26 -2.20 -1.94 -1.85 -1.84 -1.78 -1.75 -1.52 0.34 0.34 0.39 0.41 0.47 0.52 1.13 1.21
M_2: -2.26 -2.17 -1.94 -1.94 -1.80 -1.80 -1.77 -1.51 0.34 0.34 0.39 0.41 0.48 0.52 1.15 1.20
Y: -2.04 -1.91 -1.90 -1.82 -1.73 -1.69 -1.64 -1.56 0.34 0.36 0.38 0.42 0.42 0.54 1.03 1.31
L_2: -2.29 -2.20 -2.03 -1.96 -1.77 -1.70 -1.65 -1.60 0.36 0.37 0.39 0.41 0.43 0.53 1.10 1.23
V_2: -2.13 -2.07 -1.80 -1.75 -1.72 -1.70 -1.62 -1.59 0.35 0.39 0.39 0.43 0.45 0.49 1.10 1.28
0.5 of the way from Γ to A: -2.16 -2.10 -1.93 -1.76 -1.75 -1.70 -1.60 -1.57 0.36 0.37 0.41 0.44 0.45 0.47 1.09 1.28
0.5 of the way from A to I_2: -2.18 -2.13 -1.89 -1.88 -1.76 -1.73 -1.64 -1.58 0.35 0.35 0.39 0.43 0.44 0.52 1.08 1.26
0.5 of the way from I to M_2: -2.26 -2.18 -1.94 -1.91 -1.82 -1.79 -1.77 -1.51 0.34 0.34 0.39 0.41 0.48 0.52 1.14 1.20
0.5 of the way from M_2 to Γ: -2.20 -2.15 -2.13 -1.84 -1.78 -1.69 -1.68 -1.49 0.34 0.38 0.40 0.41 0.48 0.49 1.12 1.24
0.5 of the way from Γ to Y: -2.07 -1.93 -1.88 -1.86 -1.75 -1.67 -1.61 -1.51 0.35 0.37 0.41 0.42 0.43 0.51 1.09 1.28
0.5 of the way from L_2 to Γ: -2.19 -2.09 -2.02 -1.81 -1.75 -1.73 -1.61 -1.54 0.35 0.37 0.41 0.43 0.45 0.49 1.11 1.25
0.5 of the way from Γ to V_2: -2.07 -1.94 -1.91 -1.80 -1.74 -1.64 -1.61 -1.52 0.35 0.38 0.41 0.42 0.45 0.48 1.12 1.27
The density of states per eV and atom, smeared by 0.1 eV, against the energy in eV from the valence top. An orbital's share counts only what lies in the atoms' spheres. Energies with no states are left out. Columns: total, Cl p, V d, Mn d, Fe d, up, down.
-6.6: 0.03 0.00 0.00 0.00 0.02 0.03 0.00
-6.4: 0.55 0.05 0.00 0.00 0.34 0.55 0.00
-6.2: 0.93 0.09 0.00 0.00 0.59 0.93 0.00
-6.0: 0.57 0.04 0.00 0.00 0.41 0.57 0.00
-5.8: 0.28 0.03 0.00 0.00 0.17 0.28 0.00
-5.6: 0.33 0.08 0.00 0.00 0.05 0.27 0.07
-5.4: 0.36 0.10 0.00 0.00 0.02 0.10 0.26
-5.2: 0.26 0.07 0.00 0.00 0.01 0.11 0.15
-5.0: 0.71 0.20 0.01 0.01 0.03 0.45 0.25
-4.8: 1.17 0.34 0.02 0.02 0.05 0.73 0.44
-4.6: 1.12 0.33 0.02 0.02 0.03 0.46 0.66
-4.4: 1.12 0.33 0.03 0.04 0.04 0.52 0.60
-4.2: 1.20 0.35 0.04 0.08 0.05 0.65 0.55
-4.0: 1.13 0.34 0.04 0.07 0.06 0.56 0.57
-3.8: 1.33 0.41 0.05 0.08 0.08 0.66 0.67
-3.6: 1.37 0.44 0.06 0.06 0.07 0.66 0.72
-3.4: 1.14 0.38 0.05 0.04 0.04 0.54 0.60
-3.2: 1.00 0.35 0.03 0.04 0.03 0.53 0.47
-3.0: 1.28 0.46 0.02 0.06 0.03 0.63 0.64
-2.8: 1.45 0.54 0.02 0.06 0.03 0.66 0.79
-2.6: 1.31 0.49 0.01 0.08 0.02 0.53 0.78
-2.4: 1.09 0.41 0.01 0.08 0.02 0.44 0.65
-2.2: 1.16 0.39 0.01 0.19 0.03 0.66 0.50
-2.0: 1.27 0.43 0.01 0.23 0.04 0.89 0.38
-1.8: 1.22 0.46 0.01 0.11 0.05 0.66 0.57
-1.6: 1.19 0.43 0.01 0.17 0.07 0.69 0.51
-1.4: 0.75 0.24 0.01 0.15 0.05 0.69 0.07
-1.2: 0.12 0.04 0.00 0.03 0.01 0.12 0.00
-0.8: 0.19 0.03 0.06 0.06 0.00 0.19 0.00
-0.6: 0.61 0.09 0.19 0.18 0.01 0.61 0.00
-0.4: 0.17 0.02 0.07 0.04 0.00 0.17 0.00
-0.2: 0.49 0.07 0.21 0.09 0.00 0.49 0.00
0.0: 0.33 0.06 0.11 0.09 0.00 0.33 0.00
0.2: 0.17 0.01 0.00 0.00 0.12 0.01 0.16
0.4: 0.95 0.05 0.00 0.00 0.74 0.00 0.95
0.6: 0.26 0.02 0.01 0.00 0.20 0.01 0.26
0.8: 0.19 0.01 0.13 0.00 0.00 0.19 0.01
1.0: 0.37 0.03 0.18 0.00 0.09 0.25 0.13
1.2: 0.37 0.05 0.01 0.00 0.23 0.02 0.35
1.4: 0.40 0.05 0.00 0.00 0.26 0.00 0.40
1.6: 0.03 0.00 0.00 0.00 0.02 0.00 0.03
1.8: 0.02 0.00 0.01 0.00 0.00 0.00 0.02
2.0: 0.25 0.01 0.18 0.00 0.00 0.00 0.25
2.2: 0.24 0.02 0.17 0.00 0.00 0.06 0.18
2.4: 0.27 0.04 0.17 0.00 0.00 0.27 0.01
2.6: 0.12 0.02 0.08 0.00 0.00 0.12 0.00
2.8: 0.13 0.00 0.06 0.02 0.00 0.01 0.12
3.0: 0.71 0.03 0.41 0.08 0.00 0.19 0.52
3.2: 0.66 0.04 0.35 0.11 0.00 0.25 0.41
3.4: 0.55 0.03 0.22 0.18 0.00 0.01 0.54
3.6: 0.88 0.04 0.32 0.34 0.00 0.00 0.88
3.8: 0.61 0.03 0.17 0.30 0.00 0.00 0.61
4.0: 0.13 0.01 0.04 0.06 0.00 0.00 0.13
4.2: 0.36 0.02 0.01 0.27 0.00 0.00 0.36
4.4: 0.47 0.02 0.01 0.35 0.00 0.00 0.46
4.6: 0.06 0.00 0.00 0.04 0.00 0.01 0.06
5.0: 0.03 0.00 0.00 0.00 0.00 0.03 0.00
5.2: 0.05 0.00 0.00 0.00 0.00 0.05 0.00
5.4: 0.07 0.01 0.00 0.00 0.00 0.07 0.00
5.6: 0.10 0.01 0.00 0.00 0.00 0.09 0.00
5.8: 0.14 0.02 0.00 0.00 0.00 0.14 0.00
6.0: 0.23 0.03 0.00 0.00 0.00 0.20 0.03
6.2: 0.28 0.04 0.00 0.00 0.00 0.23 0.05
6.4: 0.13 0.01 0.00 0.00 0.00 0.09 0.04
6.6: 0.12 0.01 0.00 0.00 0.00 0.03 0.08
6.8: 0.17 0.01 0.00 0.00 0.00 0.09 0.09
7.0: 0.29 0.02 0.00 0.00 0.00 0.16 0.13
7.2: 0.36 0.02 0.00 0.00 0.00 0.18 0.18
7.4: 0.48 0.03 0.00 0.00 0.00 0.20 0.28
7.6: 0.62 0.04 0.00 0.00 0.00 0.29 0.33
7.8: 0.59 0.03 0.00 0.00 0.00 0.34 0.25
8.0: 0.56 0.03 0.00 0.00 0.00 0.28 0.29
8.2: 0.72 0.04 0.00 0.00 0.00 0.36 0.36

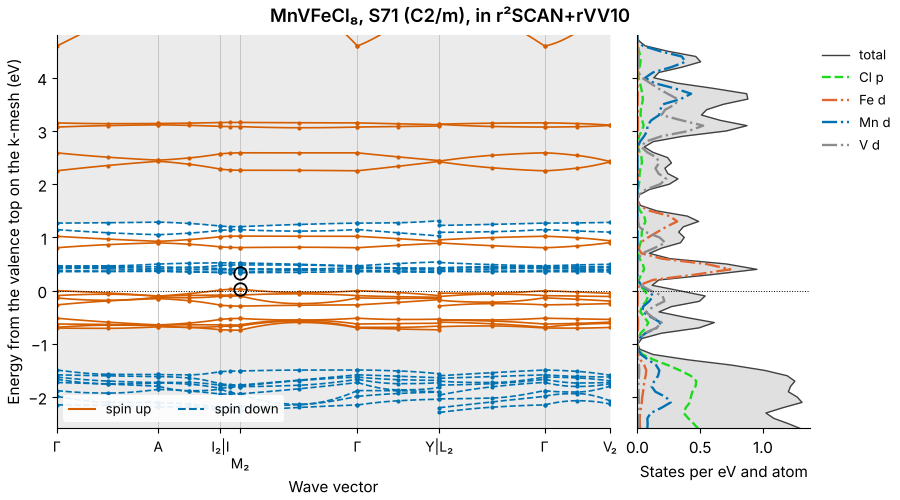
Bands and density of states of S71, in its cell of 22 atoms. The gap is 0.31 eV and between opposite spins. The valence top lies at M₂ with most weight on Mn d, and the conduction bottom at M₂ with most on Fe d. Dots are calculated levels and lines join them in order of energy; only 16 bands round the valence top were kept for each spin, and any others lie in the grey areas. Rings mark the band edges.

S78, an ordered state, has 44 atoms in the cell that was calculated.
Its relaxation, from the learned potential's structure, with the volume in Å³/atom, the pressure in GPa, the largest force in eV/Å and the energy in meV/atom above the last step's:
22.905 +0.59 0.123 +0.62
23.324 +0.12 0.121 +0.72
23.027 -0.03 0.052 +0.08
23.018 +0.10 0.030 0.00
Relaxed:
P2/c; a 6.079, b 7.206, c 23.206, α 90.0, β 95.0, γ 90.0
Mn 4g 0.625 0.116 0.125
V 4g 0.876 0.625 0.875
Fe 4g 0.624 0.646 0.125
Cl 4g 0.697 0.851 0.817
Cl 4g 0.069 0.387 0.931
Cl 4g 0.683 0.388 0.819
Cl 4g 0.787 0.860 0.188
Cl 4g 0.185 0.614 0.816
Cl 4g 0.433 0.387 0.066
Cl 4g 0.541 0.139 0.937
Cl 4g 0.944 0.150 0.066
Mn has 6 Cl at 2.48–2.60 Å; V has 6 Cl at 2.33–2.43 Å; Fe has 6 Cl at 2.29–2.54 Å.
By those neighbours, no two Mn share an anion; no two V share an anion; no two Fe share an anion. All the bonds between cations and anions together form sheets.

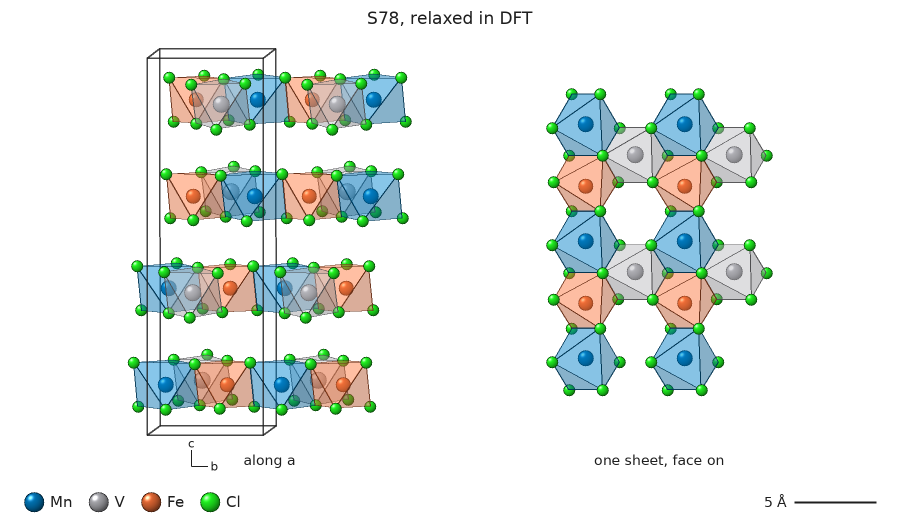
S78, relaxed in DFT, seen along a (left) and as one sheet, face on (right), with its conventional cell outlined. Polyhedra are drawn round Mn, V and Fe.

Volume 23.02 Å³/atom. Energy +2.9 meV/atom above DFT's lowest, where the learned potential had +2.4 above its own lowest of these.
On the final k-mesh, 4×3×1, the largest force is 0.021 eV/Å.
The gap is 0.34 eV, and the smallest direct one 0.88 eV.
The valence top lies at k = (0.000, 0.333, 0.000) in the calculated cell's axes in the up spin, and is 41% Mn d, 33% V d and 24% Cl p. Its inverse masses along x, y and z are 0.21, 0.13 and 0.14 per electron mass.
The conduction bottom lies at k = (0.000, 0.000, 0.000) in the calculated cell's axes in the down spin, and is 94% Fe d and 4% Cl p. Its inverse masses along x, y and z are 0.03, 0.36 and 0.12 per electron mass.
The net moment's size is 48.00 μB for the 44 atoms, with Cl 0.01 to 0.14, V 1.73, Mn 4.38 and Fe 3.98 in the atoms' spheres.
The relaxation and the bands in r²SCAN+rVV10 took 9276 s on 60 CPU cores (AMD EPYC).
The density of states per eV and atom, smeared by 0.1 eV, against the energy in eV from the valence top. An orbital's share counts only what lies in the atoms' spheres. Energies with no states are left out. Columns: total, Cl p, V d, Mn d, Fe d, up, down.
-6.4: 0.25 0.03 0.00 0.00 0.16 0.25 0.00
-6.2: 1.00 0.09 0.00 0.00 0.66 1.00 0.00
-6.0: 0.89 0.06 0.00 0.00 0.63 0.89 0.00
-5.8: 0.27 0.04 0.00 0.00 0.12 0.27 0.00
-5.6: 0.29 0.07 0.00 0.00 0.02 0.27 0.03
-5.4: 0.23 0.06 0.00 0.00 0.00 0.05 0.18
-5.2: 0.25 0.07 0.00 0.00 0.00 0.02 0.23
-5.0: 0.54 0.15 0.01 0.01 0.03 0.34 0.20
-4.8: 1.23 0.35 0.02 0.03 0.06 0.80 0.43
-4.6: 1.24 0.37 0.02 0.03 0.04 0.62 0.62
-4.4: 1.12 0.34 0.02 0.02 0.04 0.42 0.70
-4.2: 1.02 0.30 0.03 0.06 0.04 0.48 0.54
-4.0: 1.17 0.34 0.05 0.10 0.06 0.64 0.52
-3.8: 1.29 0.39 0.05 0.08 0.08 0.65 0.64
-3.6: 1.32 0.41 0.05 0.06 0.08 0.68 0.64
-3.4: 1.22 0.40 0.05 0.05 0.05 0.58 0.63
-3.2: 1.09 0.38 0.03 0.04 0.03 0.54 0.55
-3.0: 1.11 0.40 0.02 0.04 0.03 0.57 0.54
-2.8: 1.47 0.54 0.02 0.07 0.03 0.70 0.77
-2.6: 1.43 0.52 0.02 0.10 0.02 0.63 0.81
-2.4: 1.24 0.44 0.01 0.13 0.02 0.54 0.70
-2.2: 0.95 0.34 0.01 0.10 0.02 0.39 0.56
-2.0: 1.11 0.38 0.01 0.19 0.03 0.76 0.35
-1.8: 1.26 0.46 0.01 0.17 0.04 0.76 0.50
-1.6: 1.28 0.48 0.01 0.14 0.06 0.68 0.60
-1.4: 0.84 0.28 0.01 0.14 0.06 0.68 0.16
-1.2: 0.32 0.10 0.00 0.07 0.02 0.31 0.00
-1.0: 0.02 0.01 0.00 0.00 0.00 0.02 0.00
-0.8: 0.13 0.02 0.03 0.05 0.00 0.13 0.00
-0.6: 0.58 0.08 0.17 0.18 0.01 0.58 0.00
-0.4: 0.23 0.03 0.09 0.05 0.00 0.23 0.00
-0.2: 0.43 0.06 0.20 0.07 0.00 0.43 0.00
0.0: 0.43 0.07 0.15 0.11 0.00 0.43 0.00
0.2: 0.10 0.01 0.01 0.01 0.06 0.02 0.08
0.4: 0.85 0.04 0.00 0.00 0.67 0.00 0.85
0.6: 0.43 0.03 0.00 0.00 0.33 0.00 0.43
0.8: 0.13 0.01 0.09 0.00 0.01 0.12 0.01
1.0: 0.34 0.03 0.22 0.00 0.02 0.30 0.03
1.2: 0.41 0.05 0.02 0.00 0.25 0.02 0.39
1.4: 0.46 0.06 0.01 0.00 0.30 0.00 0.46
1.6: 0.03 0.00 0.00 0.00 0.02 0.00 0.03
2.0: 0.18 0.01 0.13 0.00 0.00 0.00 0.18
2.2: 0.28 0.02 0.20 0.00 0.00 0.03 0.25
2.4: 0.26 0.03 0.17 0.00 0.00 0.25 0.01
2.6: 0.17 0.02 0.11 0.00 0.00 0.17 0.00
2.8: 0.09 0.00 0.04 0.01 0.00 0.01 0.08
3.0: 0.58 0.03 0.33 0.07 0.00 0.12 0.46
3.2: 0.68 0.04 0.42 0.05 0.00 0.32 0.37
3.4: 0.53 0.02 0.18 0.21 0.00 0.02 0.51
3.6: 1.06 0.05 0.36 0.44 0.01 0.00 1.06
3.8: 0.52 0.03 0.18 0.22 0.00 0.00 0.52
4.0: 0.20 0.01 0.06 0.09 0.00 0.00 0.20
4.2: 0.31 0.01 0.01 0.23 0.00 0.00 0.31
4.4: 0.50 0.03 0.01 0.38 0.00 0.00 0.50
4.6: 0.08 0.00 0.00 0.06 0.00 0.00 0.08
4.8: 0.01 0.00 0.00 0.00 0.00 0.01 0.00
5.0: 0.01 0.00 0.00 0.00 0.00 0.01 0.00
5.2: 0.04 0.00 0.00 0.00 0.00 0.04 0.00
5.4: 0.06 0.01 0.00 0.00 0.00 0.06 0.00
5.6: 0.11 0.01 0.00 0.00 0.00 0.11 0.00
5.8: 0.17 0.02 0.00 0.00 0.00 0.16 0.00
6.0: 0.21 0.03 0.00 0.00 0.00 0.20 0.01
6.2: 0.22 0.03 0.00 0.00 0.00 0.19 0.03
6.4: 0.20 0.02 0.00 0.00 0.00 0.15 0.05
6.6: 0.09 0.01 0.00 0.00 0.00 0.04 0.05
6.8: 0.19 0.01 0.00 0.00 0.00 0.05 0.14
7.0: 0.24 0.01 0.00 0.00 0.00 0.09 0.15
7.2: 0.34 0.02 0.00 0.00 0.00 0.14 0.20
7.4: 0.45 0.03 0.00 0.00 0.00 0.25 0.20
7.6: 0.57 0.04 0.00 0.00 0.00 0.31 0.25
7.8: 0.54 0.03 0.00 0.00 0.00 0.31 0.24
8.0: 0.66 0.03 0.00 0.00 0.00 0.34 0.32
8.2: 0.61 0.03 0.00 0.00 0.00 0.30 0.31
8.4: 0.65 0.04 0.00 0.00 0.00 0.29 0.36

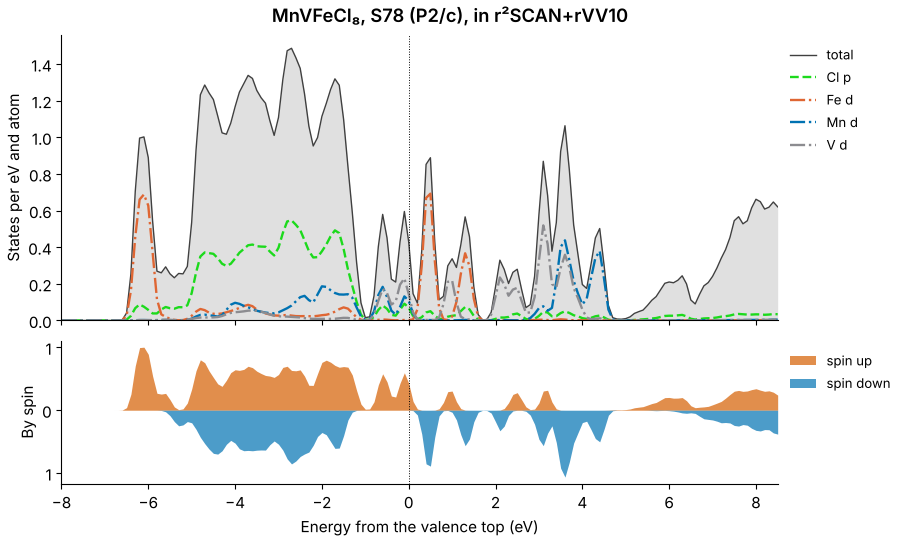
Density of states of S78, smeared by 0.1 eV. The gap on the k-mesh is 0.34 eV. The valence top has most weight on Mn d, and the conduction bottom on Fe d. No bands along a path were calculated for this cell of 44 atoms.

S79, an ordered state of polymorph S81, has 44 atoms in the cell that was calculated.
Relaxed:
P2/c; a 6.083, b 7.205, c 23.471, α 90.0, β 100.0, γ 90.0
Mn 4g 0.253 0.259 0.126
V 4g 0.248 0.999 0.875
Fe 4g 0.251 0.729 0.125
Cl 4g 0.369 0.773 0.816
Cl 4g 0.112 0.235 0.931
Cl 4g 0.386 0.237 0.819
Cl 4g 0.151 0.516 0.188
Cl 4g 0.880 0.012 0.815
Cl 4g 0.383 0.991 0.066
Cl 4g 0.649 0.485 0.938
Cl 4g 0.874 0.228 0.067
Mn has 6 Cl at 2.48–2.60 Å; V has 6 Cl at 2.33–2.43 Å; Fe has 6 Cl at 2.29–2.55 Å.
By those neighbours, no two Mn share an anion; no two V share an anion; no two Fe share an anion. All the bonds between cations and anions together form sheets.
Volume 23.02 Å³/atom. Energy +3.1 meV/atom above DFT's lowest, where the learned potential had +2.4 above its own lowest of these.
On the final k-mesh, 4×3×1, the largest force is 0.016 eV/Å.
The gap is 0.32 eV, and the smallest direct one 0.84 eV.
The valence top lies at k = (0.000, 0.333, 0.000) in the calculated cell's axes in the up spin, and is 42% Mn d, 31% V d and 25% Cl p. Its inverse masses along x, y and z are 0.25, 0.09 and 0.22 per electron mass.
The conduction bottom lies at k = (0.000, 0.000, 0.000) in the calculated cell's axes in the down spin, and is 94% Fe d and 4% Cl p. Its inverse masses along x, y and z are 0.04, 0.37 and 0.13 per electron mass.
The net moment's size is 48.00 μB for the 44 atoms, with Cl 0.01 to 0.14, V 1.73, Mn 4.38 and Fe 3.98 in the atoms' spheres.
The relaxation and the bands in r²SCAN+rVV10 took 11258 s on 60 CPU cores (Intel(R) Xeon(R) Processor).

S81, an ordered state, has 44 atoms in the cell that was calculated.
Relaxed:
P1; a 6.083, b 7.206, c 23.231, α 90.0, β 95.0, γ 90.0
Mn 0.379 0.738 0.124
Mn 0.628 0.740 0.875
Mn 0.127 0.256 0.375
Mn 0.876 0.740 0.626
V 0.879 0.997 0.124
V 0.128 0.998 0.875
V 0.376 0.998 0.625
V 0.627 0.998 0.375
Fe 0.628 0.270 0.875
Fe 0.378 0.269 0.125
Fe 0.126 0.726 0.375
Fe 0.876 0.270 0.625
Cl 0.072 0.233 0.181
Cl 0.949 0.772 0.817
Cl 0.700 0.771 0.066
Cl 0.321 0.235 0.931
Cl 0.058 0.770 0.182
Cl 0.935 0.235 0.819
Cl 0.465 0.484 0.812
Cl 0.569 0.007 0.184
Cl 0.818 0.010 0.934
Cl 0.215 0.482 0.062
Cl 0.437 0.010 0.816
Cl 0.541 0.483 0.187
Cl 0.791 0.484 0.938
Cl 0.188 0.009 0.065
Cl 0.307 0.772 0.933
Cl 0.686 0.234 0.069
Cl 0.569 0.236 0.681
Cl 0.434 0.761 0.319
Cl 0.196 0.771 0.568
Cl 0.806 0.224 0.433
Cl 0.555 0.773 0.684
Cl 0.447 0.224 0.317
Cl 0.964 0.512 0.312
Cl 0.067 0.011 0.685
Cl 0.318 0.987 0.434
Cl 0.713 0.484 0.562
Cl 0.936 0.986 0.315
Cl 0.039 0.483 0.688
Cl 0.290 0.512 0.438
Cl 0.685 0.008 0.566
Cl 0.820 0.761 0.431
Cl 0.183 0.234 0.569
Mn has 6 Cl at 2.47–2.60 Å; V has 6 Cl at 2.33–2.43 Å; Fe has 6 Cl at 2.29–2.55 Å.
By those neighbours, no two Mn share an anion; no two V share an anion; no two Fe share an anion. All the bonds between cations and anions together form sheets.
Volume 23.06 Å³/atom. Energy +3.1 meV/atom above DFT's lowest, where the learned potential had +2.4 above its own lowest of these.
On the final k-mesh, 4×3×1, the largest force is 0.020 eV/Å.
The gap is 0.31 eV, and the smallest direct one 0.83 eV.
The valence top lies at k = (0.500, 0.000, 0.000) in the calculated cell's axes in the up spin, and is 40% Mn d, 32% V d and 26% Cl p. Its inverse masses along x, y and z are 0.25, 0.07 and -0.09 per electron mass.
The conduction bottom lies at k = (0.000, 0.000, 0.000) in the calculated cell's axes in the down spin, and is 94% Fe d and 4% Cl p. Its inverse masses along x, y and z are 0.03, 0.36 and 0.07 per electron mass.
The net moment's size is 48.00 μB for the 44 atoms, with Cl 0.01 to 0.14, V 1.73, Mn 4.38 and Fe 3.98 in the atoms' spheres.
The relaxation and the bands in r²SCAN+rVV10 took 3990 s on 60 CPU cores (AMD EPYC).

S82, an ordered state, has 44 atoms in the cell that was calculated.
Its relaxation, from the learned potential's structure, with the volume in Å³/atom, the pressure in GPa, the largest force in eV/Å and the energy in meV/atom above the last step's:
22.890 +0.56 0.125 +0.56
23.308 +0.22 0.119 +0.76
22.989 +0.12 0.051 +0.04
23.024 +0.09 0.025 0.00
Relaxed:
P1; a 6.082, b 7.202, c 23.219, α 90.0, β 95.1, γ 90.1
Mn 0.205 0.721 0.500
Mn 0.787 0.719 0.251
Mn 0.626 0.198 0.751
Mn 0.371 0.719 0.001
V 0.287 0.461 0.251
V 0.870 0.461 0.001
V 0.126 0.457 0.751
V 0.705 0.462 0.501
Fe 0.787 0.189 0.251
Fe 0.205 0.191 0.501
Fe 0.369 0.189 0.001
Fe 0.627 0.728 0.751
Cl 0.908 0.975 0.188
Cl 0.248 0.975 0.064
Cl 0.326 0.977 0.438
Cl 0.666 0.975 0.314
Cl 0.860 0.225 0.445
Cl 0.131 0.224 0.307
Cl 0.731 0.687 0.059
Cl 0.428 0.687 0.192
Cl 0.147 0.687 0.309
Cl 0.356 0.450 0.441
Cl 0.219 0.449 0.060
Cl 0.443 0.224 0.195
Cl 0.845 0.687 0.442
Cl 0.636 0.449 0.310
Cl 0.714 0.224 0.056
Cl 0.938 0.449 0.191
Cl 0.463 0.942 0.688
Cl 0.081 0.976 0.563
Cl 0.490 0.975 0.938
Cl 0.793 0.942 0.813
Cl 0.025 0.224 0.945
Cl 0.305 0.230 0.809
Cl 0.565 0.689 0.558
Cl 0.934 0.694 0.695
Cl 0.817 0.467 0.810
Cl 0.521 0.450 0.941
Cl 0.054 0.452 0.560
Cl 0.435 0.468 0.691
Cl 0.012 0.688 0.943
Cl 0.321 0.694 0.807
Cl 0.549 0.225 0.557
Cl 0.946 0.231 0.692
Mn has 6 Cl at 2.48–2.60 Å; V has 6 Cl at 2.32–2.43 Å; Fe has 6 Cl at 2.29–2.56 Å.
By those neighbours, no two Mn share an anion; no two V share an anion; no two Fe share an anion. All the bonds between cations and anions together form sheets.

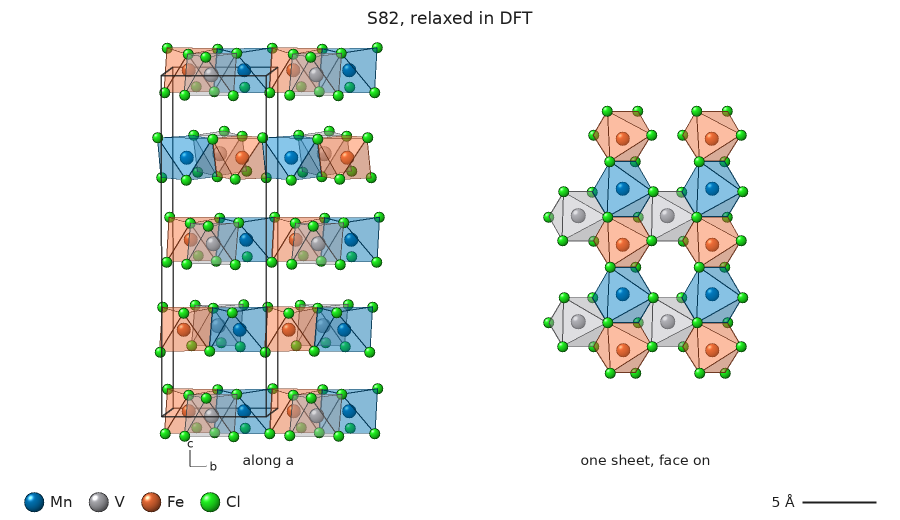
S82, relaxed in DFT, seen along a (left) and as one sheet, face on (right), with its conventional cell outlined. Polyhedra are drawn round Mn, V and Fe.

Volume 23.02 Å³/atom. Energy +3.0 meV/atom above DFT's lowest, where the learned potential had +2.4 above its own lowest of these.
On the final k-mesh, 4×3×1, the largest force is 0.023 eV/Å.
The gap is 0.34 eV, and the smallest direct one 0.87 eV.
The valence top lies at k = (0.000, 0.333, 0.000) in the calculated cell's axes in the up spin, and is 42% Mn d, 32% V d and 24% Cl p. Its inverse masses along x, y and z are 0.20, 0.07 and 0.11 per electron mass.
The conduction bottom lies at k = (0.000, 0.000, 0.000) in the calculated cell's axes in the down spin, and is 94% Fe d and 4% Cl p. Its inverse masses along x, y and z are 0.00, 0.35 and 0.01 per electron mass.
The net moment's size is 48.00 μB for the 44 atoms, with Cl 0.01 to 0.14, V 1.73, Mn 4.38 and Fe 3.98 in the atoms' spheres.
The relaxation and the bands in r²SCAN+rVV10 took 11678 s on 60 CPU cores (Intel(R) Xeon(R) Processor).
The density of states per eV and atom, smeared by 0.1 eV, against the energy in eV from the valence top. An orbital's share counts only what lies in the atoms' spheres. Energies with no states are left out. Columns: total, Cl p, V d, Mn d, Fe d, up, down.
-6.4: 0.29 0.03 0.00 0.00 0.18 0.29 0.00
-6.2: 1.00 0.09 0.00 0.00 0.67 1.00 0.00
-6.0: 0.87 0.06 0.00 0.00 0.61 0.87 0.00
-5.8: 0.26 0.04 0.00 0.00 0.10 0.26 0.00
-5.6: 0.29 0.07 0.00 0.00 0.02 0.27 0.03
-5.4: 0.23 0.06 0.00 0.00 0.00 0.05 0.18
-5.2: 0.26 0.07 0.00 0.00 0.00 0.03 0.23
-5.0: 0.57 0.16 0.01 0.01 0.03 0.36 0.21
-4.8: 1.25 0.35 0.02 0.03 0.06 0.81 0.43
-4.6: 1.26 0.37 0.02 0.03 0.04 0.62 0.64
-4.4: 1.11 0.34 0.02 0.02 0.03 0.41 0.70
-4.2: 1.05 0.31 0.04 0.06 0.05 0.50 0.54
-4.0: 1.15 0.33 0.04 0.09 0.06 0.63 0.51
-3.8: 1.33 0.40 0.05 0.08 0.08 0.66 0.68
-3.6: 1.31 0.41 0.05 0.06 0.08 0.67 0.64
-3.4: 1.20 0.40 0.05 0.05 0.04 0.57 0.63
-3.2: 1.07 0.37 0.03 0.04 0.03 0.53 0.54
-3.0: 1.15 0.41 0.02 0.05 0.03 0.59 0.56
-2.8: 1.47 0.54 0.02 0.07 0.03 0.70 0.78
-2.6: 1.44 0.52 0.02 0.11 0.02 0.64 0.81
-2.4: 1.21 0.43 0.01 0.14 0.02 0.52 0.69
-2.2: 0.92 0.33 0.01 0.10 0.02 0.39 0.53
-2.0: 1.11 0.38 0.01 0.18 0.03 0.77 0.34
-1.8: 1.31 0.48 0.01 0.16 0.04 0.77 0.54
-1.6: 1.29 0.48 0.01 0.15 0.06 0.70 0.59
-1.4: 0.81 0.26 0.01 0.15 0.06 0.68 0.12
-1.2: 0.27 0.08 0.00 0.06 0.01 0.26 0.00
-1.0: 0.01 0.00 0.00 0.00 0.00 0.01 0.00
-0.8: 0.15 0.02 0.04 0.05 0.00 0.15 0.00
-0.6: 0.59 0.08 0.18 0.18 0.01 0.59 0.00
-0.4: 0.21 0.03 0.09 0.05 0.00 0.21 0.00
-0.2: 0.44 0.06 0.20 0.08 0.00 0.44 0.00
0.0: 0.41 0.07 0.13 0.11 0.00 0.41 0.00
0.2: 0.11 0.01 0.01 0.01 0.08 0.02 0.10
0.4: 0.89 0.05 0.00 0.00 0.70 0.00 0.89
0.6: 0.37 0.02 0.00 0.00 0.28 0.00 0.37
0.8: 0.15 0.01 0.10 0.00 0.00 0.15 0.01
1.0: 0.33 0.03 0.20 0.00 0.03 0.29 0.04
1.2: 0.46 0.06 0.02 0.00 0.29 0.02 0.44
1.4: 0.41 0.05 0.00 0.00 0.26 0.00 0.41
1.6: 0.02 0.00 0.00 0.00 0.01 0.00 0.02
1.8: 0.01 0.00 0.00 0.00 0.00 0.00 0.01
2.0: 0.21 0.01 0.15 0.00 0.00 0.00 0.21
2.2: 0.26 0.02 0.18 0.00 0.00 0.03 0.23
2.4: 0.27 0.04 0.17 0.00 0.00 0.26 0.01
2.6: 0.16 0.02 0.10 0.00 0.00 0.15 0.00
2.8: 0.09 0.00 0.05 0.01 0.00 0.01 0.09
3.0: 0.63 0.03 0.36 0.07 0.00 0.13 0.49
3.2: 0.64 0.04 0.39 0.05 0.00 0.30 0.33
3.4: 0.57 0.03 0.19 0.23 0.00 0.01 0.56
3.6: 1.05 0.05 0.36 0.43 0.01 0.00 1.05
3.8: 0.50 0.03 0.17 0.21 0.00 0.00 0.50
4.0: 0.18 0.01 0.05 0.08 0.00 0.00 0.18
4.2: 0.32 0.01 0.01 0.24 0.00 0.00 0.32
4.4: 0.49 0.03 0.01 0.37 0.00 0.00 0.49
4.6: 0.08 0.00 0.00 0.06 0.00 0.00 0.07
5.0: 0.01 0.00 0.00 0.00 0.00 0.01 0.00
5.2: 0.04 0.00 0.00 0.00 0.00 0.04 0.00
5.4: 0.05 0.01 0.00 0.00 0.00 0.05 0.00
5.6: 0.12 0.01 0.00 0.00 0.00 0.11 0.01
5.8: 0.16 0.02 0.00 0.00 0.00 0.16 0.00
6.0: 0.22 0.03 0.00 0.00 0.00 0.21 0.01
6.2: 0.24 0.03 0.00 0.00 0.00 0.20 0.04
6.4: 0.17 0.02 0.00 0.00 0.00 0.13 0.03
6.6: 0.11 0.01 0.00 0.00 0.00 0.04 0.06
6.8: 0.19 0.01 0.00 0.00 0.00 0.06 0.13
7.0: 0.22 0.01 0.00 0.00 0.00 0.07 0.15
7.2: 0.37 0.02 0.00 0.00 0.00 0.18 0.19
7.4: 0.48 0.03 0.00 0.00 0.00 0.28 0.21
7.6: 0.57 0.04 0.00 0.00 0.00 0.31 0.25
7.8: 0.61 0.03 0.00 0.00 0.00 0.32 0.30
8.0: 0.62 0.03 0.00 0.00 0.00 0.32 0.30
8.2: 0.64 0.03 0.00 0.00 0.00 0.31 0.33
8.4: 0.60 0.03 0.00 0.00 0.00 0.26 0.35

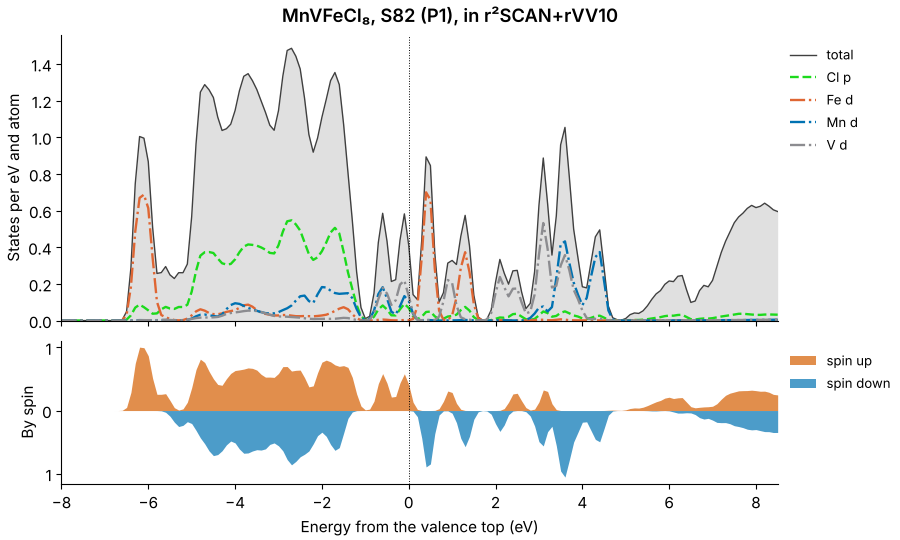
Density of states of S82, smeared by 0.1 eV. The gap on the k-mesh is 0.34 eV. The valence top has most weight on Mn d, and the conduction bottom on Fe d. No bands along a path were calculated for this cell of 44 atoms.
